# The electronic structure of Sr3Sn2Mo7O28, state by state

The nominal charges in Sr3Sn2Mo7O28 are Sr +2, Sn +4, Mo +6 and O -2. A search with a learned interatomic potential found its low states, of which a few were chosen to stand for the rest. The states were relaxed in DFT (VASP 6.6.1, r²SCAN+rVV10, PAW, a cutoff of 600 eV, no spin-orbit coupling and no U), keeping their symmetry. They were picked by the potential's energies, as the lowest states of the close polymorphs and of some unlike ones, with samples of the orderings, so some low states are left out. The relaxations used a coarser k-mesh than the final energies and bands. A structure is given by its space group, its conventional cell in Å and degrees, and one atom of each site, with its Wyckoff position and fractional coordinates. Wave vectors and meshes refer to the primitive cell that was calculated, which isn't always the one printed. An atom's neighbours are those within 1.2 times the distance of its nearest, with each distance scaled by the two atoms' covalent radii, and any within the sum of those radii.

F1-1, one ordering of polymorph F1, has 40 atoms in the cell that was calculated.
Its relaxation, from the learned potential's structure, with the volume in Å³/atom, the pressure in GPa, the largest force in eV/Å and the energy in meV/atom above the last step's:
12.779 +1.43 0.252 +0.84
12.851 -0.10 0.049 +0.02
12.855 +0.04 0.012 0.00
Relaxed:
P1; a 7.419, b 7.441, c 10.093, α 110.0, β 90.1, γ 100.1
Sr 0.114 0.664 0.844
Sr 0.350 0.574 0.165
Sr 0.844 0.944 0.162
Sn 0.563 0.102 0.786
Sn 0.680 0.315 0.504
Mo 0.209 0.800 0.503
Mo 0.170 0.302 0.518
Mo 0.572 0.616 0.804
Mo 0.786 0.401 0.150
Mo 0.326 0.056 0.219
Mo 0.716 0.816 0.501
Mo 0.067 0.103 0.807
O 0.514 0.935 0.190
O 0.554 0.646 0.380
O 0.725 0.028 0.444
O 0.705 0.607 0.152
O 0.416 0.235 0.424
O 0.319 0.485 0.657
O 0.994 0.035 0.948
O 0.140 0.106 0.586
O 0.420 0.548 0.919
O 0.689 0.215 0.987
O 0.444 0.908 0.591
O 0.246 0.862 0.350
O 0.612 0.325 0.708
O 0.499 0.846 0.832
O 0.381 0.238 0.148
O 0.105 0.160 0.326
O 0.211 0.553 0.432
O 0.019 0.450 0.138
O 0.922 0.743 0.434
O 0.792 0.996 0.700
O 0.783 0.685 0.902
O 0.673 0.606 0.609
O 0.017 0.334 0.841
O 0.160 0.862 0.099
O 0.958 0.388 0.567
O 0.753 0.311 0.298
O 0.099 0.834 0.677
O 0.314 0.160 0.848
Sr has 7 or 8 O at 2.42–2.93 Å (uncounted ones from 2.94); Sn has 6 O at 2.02–2.14 Å; Mo has 4 or 5 O at 1.71–2.19 Å (uncounted ones from 2.25).
By those neighbours, the Sr polyhedra share corners, edges and faces with one another and form chains; the Sn polyhedra share corners with one another and form isolated groups; the Mo polyhedra share corners and edges with one another and form isolated groups. All the bonds between cations and anions together form a three-dimensional network.

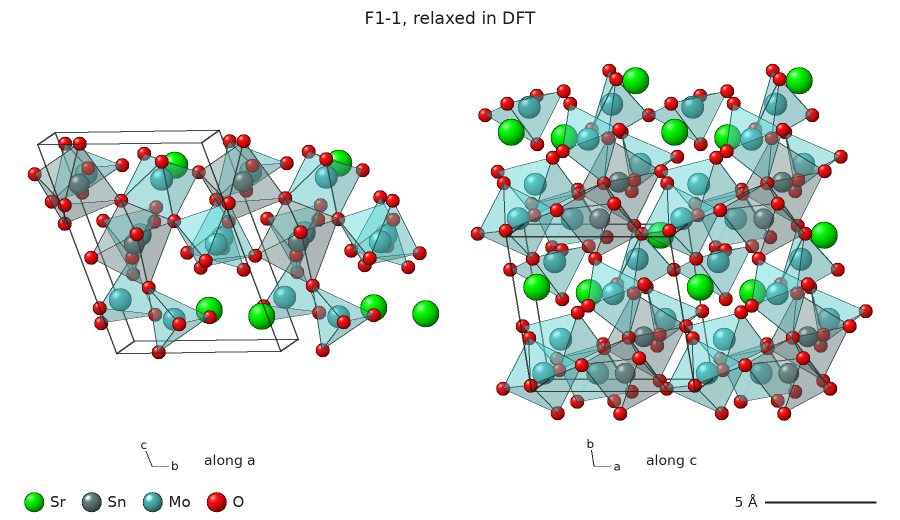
F1-1, relaxed in DFT, seen along a (left) and along c (right), with its conventional cell outlined. Polyhedra are drawn round Sn and Mo, and the bonds of Sr are left out.

Volume 12.85 Å³/atom. Energy 0.0 meV/atom above DFT's lowest, where the learned potential had 0.0 above its own lowest of these.
On the final k-mesh, 3×4×3, the largest force is 0.033 eV/Å.
The gap is 2.81 eV, and the smallest direct one 2.84 eV.
The valence top lies at k = (0.000, 0.000, 0.333) in the calculated cell's axes, and is 98% O p. Its inverse masses along x, y and z are 0.18, 0.32 and 0.01 per electron mass.
The conduction bottom lies at k = (0.333, 0.250, 0.333) in the calculated cell's axes, and is 67% Mo d and 26% O p. Its inverse masses along x, y and z are 0.16, 0.59 and 0.13 per electron mass.
The relaxation and the bands in r²SCAN+rVV10 took 5823 s on 16 CPU cores (Intel(R) Xeon(R) Processor).
In our DFT code, on that code's own k-mesh, r²SCAN without rVV10 gives a gap of 2.83 eV and the hybrid with 22.6% exact exchange 4.68 eV. That share is 1/ε∞, with ε∞ = 4.43 from r²SCAN's linear response for this state. Adding the shift gives 4.66 eV.
The bands nearest the valence top, in eV from it:
Γ: -0.64 -0.57 -0.50 -0.43 -0.42 -0.36 -0.28 0.00 2.85 2.96 3.12 3.26 3.38 3.46 3.54 3.71
X: -0.60 -0.58 -0.54 -0.52 -0.41 -0.37 -0.28 0.00 2.83 2.93 3.11 3.29 3.33 3.51 3.56 3.64
Y: -0.67 -0.60 -0.55 -0.53 -0.46 -0.33 -0.27 -0.07 2.92 2.97 3.12 3.24 3.46 3.53 3.61 3.66
Z: -0.66 -0.62 -0.54 -0.51 -0.43 -0.38 -0.23 -0.11 2.87 3.13 3.25 3.28 3.36 3.42 3.58 3.69
R_2: -0.65 -0.56 -0.54 -0.46 -0.42 -0.41 -0.33 -0.19 2.90 3.08 3.19 3.39 3.41 3.50 3.61 3.67
T_2: -0.65 -0.59 -0.55 -0.49 -0.46 -0.45 -0.31 -0.15 2.93 3.09 3.15 3.35 3.43 3.52 3.60 3.68
U_2: -0.67 -0.61 -0.52 -0.46 -0.45 -0.30 -0.28 -0.14 2.85 3.12 3.23 3.28 3.44 3.47 3.64 3.75
V_2: -0.70 -0.67 -0.56 -0.45 -0.41 -0.34 -0.22 -0.09 2.89 2.93 3.13 3.27 3.46 3.56 3.62 3.69
0.2 of the way from Γ to X: -0.64 -0.57 -0.51 -0.43 -0.42 -0.36 -0.28 0.00 2.85 2.95 3.12 3.26 3.37 3.47 3.54 3.70
0.4 of the way from Γ to X: -0.63 -0.57 -0.52 -0.45 -0.42 -0.36 -0.28 0.00 2.85 2.95 3.11 3.27 3.36 3.49 3.54 3.69
0.6 of the way from Γ to X: -0.62 -0.57 -0.54 -0.48 -0.41 -0.37 -0.28 0.00 2.84 2.94 3.11 3.28 3.34 3.50 3.55 3.67
0.8 of the way from Γ to X: -0.61 -0.58 -0.54 -0.50 -0.41 -0.37 -0.28 0.00 2.84 2.93 3.11 3.28 3.33 3.50 3.56 3.64
0.2 of the way from Y to Γ: -0.68 -0.60 -0.55 -0.52 -0.45 -0.33 -0.28 -0.06 2.91 2.97 3.12 3.25 3.45 3.51 3.62 3.65
0.4 of the way from Y to Γ: -0.67 -0.61 -0.54 -0.49 -0.44 -0.32 -0.29 -0.04 2.88 2.96 3.14 3.26 3.43 3.48 3.60 3.67
0.6 of the way from Y to Γ: -0.64 -0.61 -0.52 -0.46 -0.43 -0.34 -0.30 -0.02 2.87 2.95 3.15 3.26 3.40 3.47 3.58 3.70
0.8 of the way from Y to Γ: -0.64 -0.58 -0.50 -0.44 -0.43 -0.35 -0.29 -0.01 2.85 2.95 3.13 3.26 3.38 3.46 3.55 3.71
0.2 of the way from Γ to Z: -0.64 -0.57 -0.51 -0.45 -0.42 -0.35 -0.29 -0.01 2.85 2.98 3.12 3.27 3.38 3.46 3.55 3.70
0.4 of the way from Γ to Z: -0.62 -0.59 -0.53 -0.47 -0.43 -0.34 -0.29 -0.03 2.85 3.03 3.12 3.31 3.38 3.47 3.56 3.68
0.6 of the way from Γ to Z: -0.63 -0.59 -0.55 -0.49 -0.43 -0.36 -0.26 -0.06 2.86 3.09 3.14 3.33 3.37 3.46 3.57 3.68
0.8 of the way from Γ to Z: -0.66 -0.60 -0.55 -0.50 -0.43 -0.37 -0.24 -0.09 2.87 3.12 3.20 3.32 3.37 3.43 3.58 3.69
0.2 of the way from R_2 to Γ: -0.64 -0.57 -0.53 -0.48 -0.43 -0.39 -0.32 -0.17 2.91 3.07 3.18 3.34 3.43 3.51 3.61 3.67
0.4 of the way from R_2 to Γ: -0.63 -0.58 -0.54 -0.48 -0.43 -0.37 -0.31 -0.11 2.92 3.03 3.17 3.29 3.43 3.49 3.61 3.67
0.6 of the way from R_2 to Γ: -0.64 -0.58 -0.52 -0.45 -0.41 -0.37 -0.31 -0.05 2.93 2.95 3.15 3.28 3.41 3.46 3.58 3.70
0.8 of the way from R_2 to Γ: -0.64 -0.57 -0.50 -0.44 -0.41 -0.37 -0.30 -0.01 2.88 2.95 3.13 3.28 3.38 3.46 3.55 3.72
0.2 of the way from Γ to T_2: -0.64 -0.57 -0.49 -0.45 -0.41 -0.36 -0.30 -0.01 2.88 2.95 3.13 3.27 3.38 3.47 3.55 3.72
0.4 of the way from Γ to T_2: -0.64 -0.57 -0.49 -0.47 -0.40 -0.38 -0.33 -0.05 2.94 2.96 3.16 3.26 3.40 3.50 3.58 3.69
0.6 of the way from Γ to T_2: -0.63 -0.57 -0.52 -0.48 -0.42 -0.41 -0.32 -0.09 2.93 3.03 3.17 3.27 3.40 3.54 3.63 3.66
0.8 of the way from Γ to T_2: -0.62 -0.60 -0.54 -0.49 -0.45 -0.44 -0.32 -0.14 2.93 3.07 3.16 3.33 3.40 3.54 3.61 3.69
0.2 of the way from U_2 to Γ: -0.65 -0.61 -0.54 -0.46 -0.43 -0.32 -0.28 -0.12 2.85 3.11 3.18 3.32 3.43 3.47 3.63 3.75
0.4 of the way from U_2 to Γ: -0.62 -0.59 -0.57 -0.47 -0.41 -0.34 -0.28 -0.08 2.85 3.07 3.13 3.34 3.41 3.46 3.60 3.74
0.6 of the way from U_2 to Γ: -0.62 -0.57 -0.56 -0.46 -0.40 -0.34 -0.29 -0.04 2.85 3.02 3.12 3.32 3.39 3.47 3.57 3.73
0.8 of the way from U_2 to Γ: -0.63 -0.57 -0.52 -0.44 -0.41 -0.35 -0.29 -0.01 2.85 2.97 3.12 3.28 3.38 3.46 3.55 3.71
0.2 of the way from Γ to V_2: -0.64 -0.58 -0.52 -0.44 -0.42 -0.35 -0.28 -0.01 2.85 2.95 3.13 3.27 3.37 3.48 3.55 3.71
0.4 of the way from Γ to V_2: -0.64 -0.60 -0.56 -0.45 -0.42 -0.35 -0.28 -0.03 2.86 2.94 3.13 3.27 3.39 3.51 3.57 3.71
0.6 of the way from Γ to V_2: -0.66 -0.63 -0.57 -0.47 -0.42 -0.34 -0.26 -0.05 2.88 2.94 3.12 3.27 3.44 3.54 3.58 3.69
0.8 of the way from Γ to V_2: -0.69 -0.65 -0.57 -0.46 -0.41 -0.34 -0.24 -0.08 2.88 2.94 3.12 3.27 3.46 3.55 3.60 3.68
The density of states per eV and atom, smeared by 0.1 eV, against the energy in eV from the valence top. An orbital's share counts only what lies in the atoms' spheres. Energies with no states are left out. Columns: total, O p, Sr d, Mo d.
-7.6: 0.01 0.00 0.00 0.00
-7.4: 0.09 0.04 0.00 0.01
-7.2: 0.14 0.06 0.00 0.01
-7.0: 0.09 0.04 0.00 0.01
-6.8: 0.12 0.05 0.00 0.01
-6.6: 0.05 0.02 0.00 0.01
-6.2: 0.02 0.01 0.00 0.00
-6.0: 0.13 0.06 0.00 0.03
-5.8: 0.29 0.14 0.00 0.07
-5.6: 0.33 0.16 0.00 0.07
-5.4: 0.44 0.22 0.00 0.09
-5.2: 0.49 0.24 0.00 0.10
-5.0: 0.54 0.26 0.00 0.11
-4.8: 0.60 0.30 0.00 0.12
-4.6: 0.67 0.33 0.00 0.14
-4.4: 0.72 0.36 0.00 0.15
-4.2: 0.80 0.41 0.00 0.16
-4.0: 0.76 0.39 0.00 0.15
-3.8: 0.83 0.43 0.00 0.16
-3.6: 0.75 0.39 0.00 0.14
-3.4: 0.70 0.38 0.00 0.11
-3.2: 0.62 0.34 0.00 0.10
-3.0: 0.58 0.33 0.00 0.09
-2.8: 0.57 0.33 0.00 0.07
-2.6: 0.49 0.30 0.00 0.04
-2.4: 0.60 0.38 0.00 0.03
-2.2: 0.76 0.49 0.01 0.03
-2.0: 0.80 0.53 0.01 0.03
-1.8: 0.91 0.62 0.01 0.03
-1.6: 0.94 0.65 0.01 0.03
-1.4: 0.93 0.66 0.01 0.02
-1.2: 0.98 0.71 0.01 0.02
-1.0: 1.10 0.81 0.01 0.02
-0.8: 1.04 0.78 0.00 0.01
-0.6: 0.94 0.72 0.00 0.01
-0.4: 0.71 0.55 0.00 0.01
-0.2: 0.33 0.26 0.00 0.00
0.0: 0.14 0.11 0.00 0.00
0.2: 0.01 0.00 0.00 0.00
2.6: 0.01 0.00 0.00 0.00
2.8: 0.18 0.04 0.00 0.10
3.0: 0.30 0.07 0.00 0.16
3.2: 0.41 0.09 0.00 0.22
3.4: 0.47 0.11 0.00 0.26
3.6: 0.59 0.14 0.00 0.32
3.8: 0.80 0.19 0.01 0.44
4.0: 0.66 0.16 0.01 0.36
4.2: 0.61 0.16 0.01 0.33
4.4: 0.55 0.14 0.01 0.30
4.6: 0.25 0.07 0.00 0.13
4.8: 0.35 0.09 0.00 0.17
5.0: 0.13 0.03 0.00 0.05
5.2: 0.13 0.03 0.00 0.04
5.4: 0.09 0.02 0.00 0.03
5.6: 0.16 0.04 0.01 0.06
5.8: 0.13 0.03 0.00 0.05
6.0: 0.15 0.03 0.00 0.07
6.2: 0.18 0.04 0.00 0.08
6.4: 0.32 0.06 0.01 0.14
6.6: 0.20 0.04 0.01 0.09
6.8: 0.29 0.05 0.01 0.13
7.0: 0.23 0.04 0.01 0.10
7.2: 0.28 0.05 0.01 0.11
7.4: 0.31 0.06 0.02 0.12
7.6: 0.32 0.06 0.02 0.12
7.8: 0.38 0.08 0.03 0.15
8.0: 0.27 0.06 0.03 0.09
8.2: 0.23 0.05 0.03 0.07
8.4: 0.26 0.05 0.05 0.06
8.6: 0.30 0.05 0.06 0.06
8.8: 0.37 0.06 0.10 0.06
9.0: 0.41 0.06 0.14 0.05
9.2: 0.48 0.07 0.17 0.05
9.4: 0.50 0.07 0.19 0.04
9.6: 0.43 0.05 0.17 0.03
9.8: 0.37 0.05 0.15 0.02
10.0: 0.37 0.05 0.13 0.02
10.2: 0.38 0.05 0.13 0.01
10.4: 0.33 0.05 0.11 0.01
10.6: 0.34 0.05 0.11 0.01
10.8: 0.31 0.05 0.09 0.01
11.0: 0.36 0.06 0.11 0.01
11.2: 0.38 0.06 0.11 0.01
11.4: 0.36 0.06 0.10 0.01
11.6: 0.32 0.05 0.06 0.01
11.8: 0.25 0.04 0.03 0.01
12.0: 0.25 0.04 0.03 0.01
12.2: 0.24 0.04 0.02 0.01
12.4: 0.24 0.04 0.02 0.01
12.6: 0.28 0.04 0.03 0.01
12.8: 0.29 0.04 0.02 0.01
13.0: 0.28 0.04 0.02 0.01
13.2: 0.25 0.04 0.02 0.01
13.4: 0.30 0.04 0.02 0.01
13.6: 0.33 0.05 0.02 0.01
13.8: 0.34 0.05 0.02 0.01
14.0: 0.31 0.04 0.01 0.01

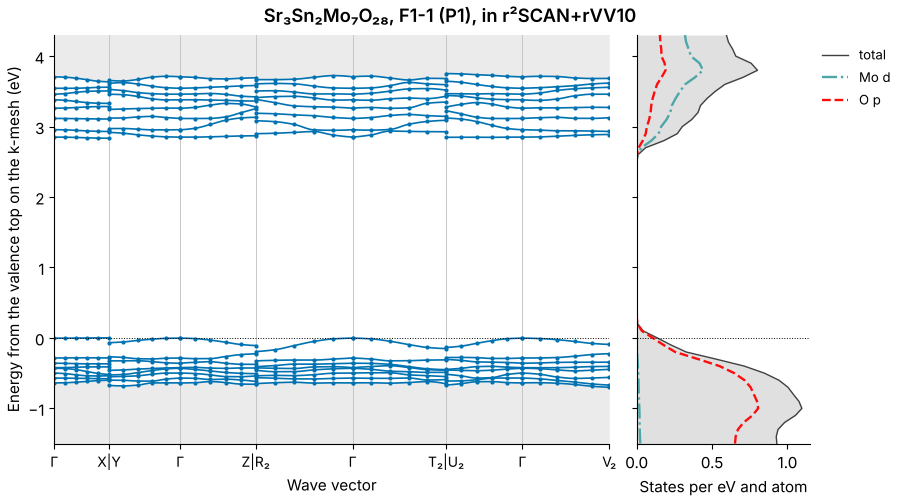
Bands and density of states of F1-1, in its cell of 40 atoms. The gap is 2.81 eV and indirect. The valence top lies at k = (0.00, 0.00, 0.33) in the calculated cell's axes with most weight on O p, and the conduction bottom at k = (0.33, 0.25, 0.33) in the calculated cell's axes with most on Mo d. Dots are calculated levels and lines join them in order of energy; only 16 bands round the valence top were kept, and any others lie in the grey areas.

F1-2, an ordering of polymorph F1, has 40 atoms in the cell that was calculated.
Its relaxation, from the learned potential's structure, with the volume in Å³/atom, the pressure in GPa, the largest force in eV/Å and the energy in meV/atom above the last step's:
12.630 +1.43 0.287 +1.20
12.705 -0.10 0.093 +0.03
12.707 +0.01 0.027 0.00
Relaxed:
P1; a 7.394, b 7.473, c 9.833, α 71.5, β 83.0, γ 81.8
Sr 0.103 0.159 0.164
Sr 0.304 0.629 0.874
Sr 0.850 0.131 0.857
Sn 0.561 0.667 0.212
Sn 0.687 0.719 0.492
Mo 0.181 0.714 0.516
Mo 0.157 0.228 0.476
Mo 0.565 0.176 0.194
Mo 0.781 0.691 0.822
Mo 0.329 0.203 0.783
Mo 0.669 0.207 0.507
Mo 0.064 0.688 0.194
O 0.529 0.278 0.813
O 0.594 0.707 0.698
O 0.725 0.412 0.541
O 0.853 0.456 0.860
O 0.423 0.224 0.564
O 0.315 0.172 0.338
O 0.015 0.897 0.057
O 0.134 0.481 0.410
O 0.428 0.346 0.074
O 0.653 0.709 0.990
O 0.449 0.687 0.415
O 0.257 0.513 0.660
O 0.613 0.373 0.295
O 0.506 0.964 0.163
O 0.360 0.958 0.845
O 0.105 0.197 0.668
O 0.224 0.900 0.574
O 0.981 0.793 0.822
O 0.928 0.705 0.580
O 0.800 0.698 0.291
O 0.784 0.187 0.107
O 0.655 0.016 0.403
O 0.020 0.505 0.131
O 0.168 0.267 0.911
O 0.954 0.182 0.418
O 0.736 0.028 0.662
O 0.111 0.831 0.328
O 0.314 0.661 0.149
Sr has 7 or 8 O at 2.37–2.92 Å (uncounted ones from 2.86); Sn has 6 O at 2.01–2.17 Å; Mo has 4 to 6 O at 1.69–2.18 Å (uncounted ones from 2.23).
By those neighbours, the Sr polyhedra share corners and faces with one another and form chains; the Sn polyhedra share edges with one another and form isolated groups; the Mo polyhedra share corners and edges with one another and form isolated groups and chains. All the bonds between cations and anions together form a three-dimensional network.

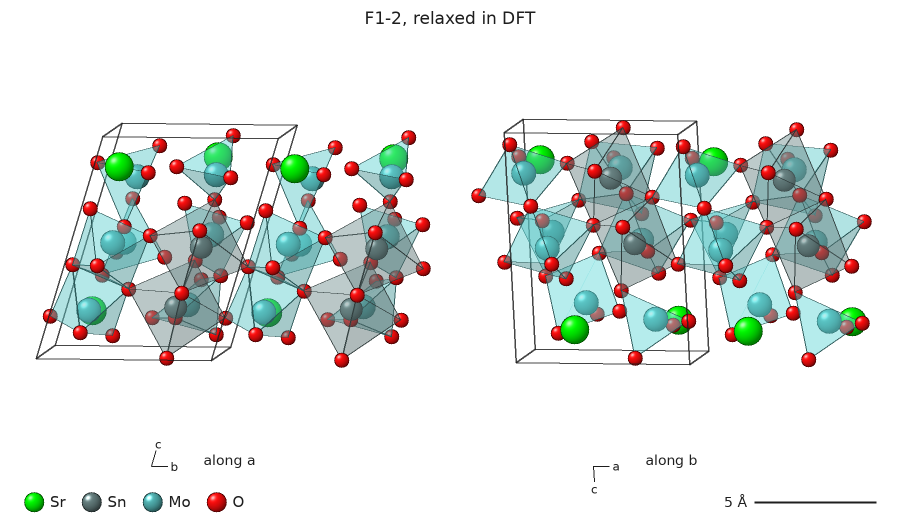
F1-2, relaxed in DFT, seen along a (left) and along b (right), with its conventional cell outlined. Polyhedra are drawn round Sn and Mo, and the bonds of Sr are left out.

Volume 12.71 Å³/atom. Energy +1.0 meV/atom above DFT's lowest, where the learned potential had +0.7 above its own lowest of these.
On the final k-mesh, 3×4×3, the largest force is 0.031 eV/Å.
The gap is 2.57 eV, and direct.
The valence top lies at k = (0.000, 0.000, 0.333) in the calculated cell's axes, and is 98% O p. Its inverse masses along x, y and z are 0.35, 0.40 and 0.10 per electron mass.
The conduction bottom lies at k = (0.000, 0.000, 0.333) in the calculated cell's axes, and is 63% Mo d, 24% O p, 6% Sn s and 3% O s. Its inverse masses along x, y and z are 0.89, 0.53 and 0.01 per electron mass.
The relaxation and the bands in r²SCAN+rVV10 took 6767 s on 16 CPU cores (Intel(R) Xeon(R) Processor).
In our DFT code, on that code's own k-mesh, r²SCAN without rVV10 gives a gap of 2.57 eV and the hybrid with 22.6% exact exchange 4.40 eV. That share is 1/ε∞, with ε∞ = 4.43 from r²SCAN's linear response for F1-1, since this one's own ε∞ wasn't calculated. Adding the shift gives 4.39 eV.
The density of states per eV and atom, smeared by 0.1 eV, against the energy in eV from the valence top. An orbital's share counts only what lies in the atoms' spheres. Energies with no states are left out. Columns: total, O p, Sr d, Mo d.
-7.2: 0.11 0.04 0.00 0.01
-7.0: 0.17 0.07 0.00 0.01
-6.8: 0.08 0.03 0.00 0.01
-6.6: 0.08 0.03 0.00 0.01
-6.4: 0.06 0.03 0.00 0.01
-6.2: 0.09 0.04 0.00 0.02
-6.0: 0.09 0.04 0.00 0.02
-5.8: 0.32 0.16 0.00 0.08
-5.6: 0.44 0.22 0.00 0.10
-5.4: 0.46 0.22 0.00 0.10
-5.2: 0.42 0.20 0.00 0.08
-5.0: 0.56 0.27 0.00 0.11
-4.8: 0.51 0.25 0.00 0.10
-4.6: 0.61 0.30 0.00 0.12
-4.4: 0.72 0.36 0.00 0.14
-4.2: 0.79 0.40 0.00 0.15
-4.0: 0.80 0.41 0.00 0.15
-3.8: 0.75 0.39 0.00 0.14
-3.6: 0.76 0.40 0.00 0.14
-3.4: 0.76 0.41 0.00 0.13
-3.2: 0.65 0.35 0.00 0.11
-3.0: 0.59 0.33 0.00 0.09
-2.8: 0.53 0.31 0.00 0.07
-2.6: 0.55 0.34 0.00 0.05
-2.4: 0.64 0.40 0.00 0.04
-2.2: 0.68 0.44 0.00 0.03
-2.0: 0.70 0.46 0.01 0.03
-1.8: 0.79 0.53 0.01 0.03
-1.6: 0.88 0.61 0.01 0.03
-1.4: 1.09 0.78 0.01 0.02
-1.2: 1.17 0.85 0.01 0.02
-1.0: 1.10 0.81 0.01 0.02
-0.8: 1.05 0.78 0.00 0.02
-0.6: 0.89 0.67 0.00 0.01
-0.4: 0.74 0.57 0.00 0.01
-0.2: 0.30 0.23 0.00 0.00
0.0: 0.10 0.08 0.00 0.00
2.4: 0.01 0.00 0.00 0.00
2.6: 0.16 0.03 0.00 0.09
2.8: 0.26 0.06 0.00 0.15
3.0: 0.28 0.06 0.00 0.16
3.2: 0.40 0.09 0.00 0.22
3.4: 0.49 0.12 0.00 0.27
3.6: 0.57 0.14 0.00 0.31
3.8: 0.70 0.17 0.01 0.39
4.0: 0.60 0.15 0.00 0.33
4.2: 0.45 0.12 0.00 0.25
4.4: 0.41 0.11 0.00 0.22
4.6: 0.52 0.13 0.01 0.28
4.8: 0.36 0.09 0.00 0.17
5.0: 0.20 0.05 0.00 0.09
5.2: 0.08 0.02 0.00 0.03
5.4: 0.09 0.02 0.00 0.02
5.6: 0.12 0.03 0.00 0.03
5.8: 0.04 0.01 0.00 0.01
6.0: 0.04 0.01 0.00 0.02
6.2: 0.17 0.03 0.00 0.09
6.4: 0.27 0.05 0.01 0.13
6.6: 0.25 0.05 0.01 0.12
6.8: 0.30 0.06 0.01 0.14
7.0: 0.23 0.05 0.01 0.11
7.2: 0.28 0.06 0.01 0.12
7.4: 0.28 0.06 0.01 0.12
7.6: 0.30 0.07 0.01 0.12
7.8: 0.37 0.08 0.02 0.15
8.0: 0.27 0.06 0.02 0.10
8.2: 0.26 0.05 0.03 0.06
8.4: 0.35 0.06 0.06 0.08
8.6: 0.28 0.05 0.06 0.06
8.8: 0.31 0.05 0.09 0.05
9.0: 0.36 0.05 0.12 0.04
9.2: 0.42 0.05 0.16 0.03

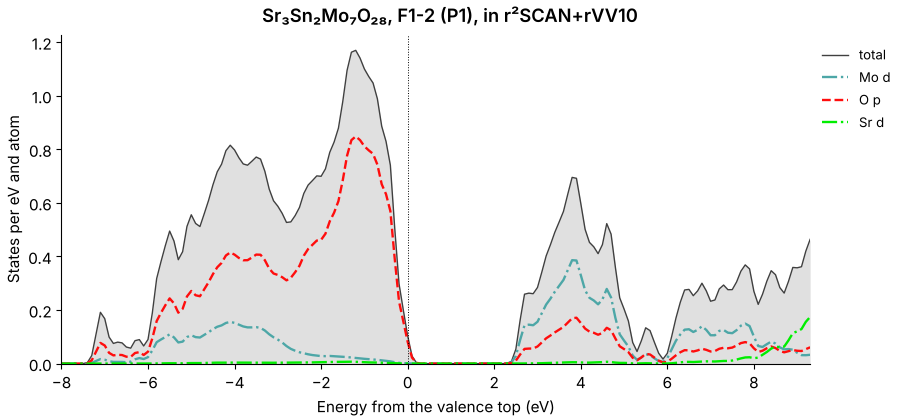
Density of states of F1-2, smeared by 0.1 eV. The gap on the k-mesh is 2.57 eV. The valence top has most weight on O p, and the conduction bottom on Mo d. No bands along a path were calculated for this cell of 40 atoms.

F1-SQS, a special quasirandom structure of polymorph F1, has 40 atoms in the cell that was calculated.
Relaxed:
P1; a 7.452, b 7.569, c 10.147, α 69.3, β 81.3, γ 79.6
Sr 0.103 0.166 0.161
Sr 0.315 0.613 0.874
Sr 0.849 0.192 0.872
Sn 0.563 0.690 0.208
Sn 0.073 0.698 0.180
Mo 0.209 0.699 0.499
Mo 0.154 0.214 0.484
Mo 0.552 0.189 0.202
Mo 0.766 0.766 0.836
Mo 0.331 0.195 0.781
Mo 0.669 0.174 0.494
Mo 0.712 0.643 0.509
O 0.520 0.270 0.814
O 0.554 0.709 0.631
O 0.725 0.389 0.560
O 0.699 0.546 0.864
O 0.433 0.201 0.570
O 0.323 0.160 0.350
O 0.013 0.951 0.048
O 0.146 0.463 0.416
O 0.420 0.344 0.074
O 0.701 0.810 0.999
O 0.452 0.672 0.415
O 0.250 0.491 0.652
O 0.611 0.364 0.316
O 0.507 0.977 0.180
O 0.388 0.946 0.837
O 0.107 0.174 0.672
O 0.202 0.882 0.566
O 0.999 0.733 0.822
O 0.919 0.673 0.560
O 0.785 0.686 0.305
O 0.773 0.218 0.121
O 0.672 0.999 0.415
O 0.046 0.502 0.110
O 0.160 0.265 0.900
O 0.949 0.181 0.427
O 0.737 0.998 0.674
O 0.119 0.821 0.326
O 0.355 0.669 0.126
Sr has 6 or 8 O at 2.36–2.86 Å; Sn has 4 or 5 O at 1.91–2.17 Å; Mo has 4 to 6 O at 1.70–2.19 Å (uncounted ones from 2.23).
By those neighbours, the Sr polyhedra share corners, edges and faces with one another and form chains; the Sn polyhedra share corners with one another and form isolated groups; the Mo polyhedra share corners with one another and form chains. All the bonds between cations and anions together form a three-dimensional network.
Volume 13.10 Å³/atom. Energy +100.3 meV/atom above DFT's lowest, where the learned potential had +117.2 above its own lowest of these.
On the final k-mesh, 3×4×3, the largest force is 0.059 eV/Å.
The gap is 0.89 eV, and direct to within 0.005 eV.
The valence top lies at k = (0.333, 0.000, 0.000) in the calculated cell's axes, and is 92% O p. Its inverse masses along x, y and z are 0.04, 0.45 and 0.01 per electron mass.
The conduction bottom lies at k = (0.000, 0.000, 0.333) in the calculated cell's axes, and is 70% Mo d and 26% O p. Its inverse masses along x, y and z are 0.04, 0.38 and 0.07 per electron mass.
The relaxation and the bands in r²SCAN+rVV10 took 8799 s on 16 CPU cores (AMD EPYC).
In our DFT code, on that code's own k-mesh, r²SCAN without rVV10 gives a gap of 0.88 eV and the hybrid with 22.6% exact exchange 2.47 eV. That share is 1/ε∞, with ε∞ = 4.43 from r²SCAN's linear response for F1-1. Adding the shift gives 2.48 eV.

S33, an ordered state, has 40 atoms in the cell that was calculated.
Its relaxation, from the learned potential's structure, with the volume in Å³/atom, the pressure in GPa, the largest force in eV/Å and the energy in meV/atom above the last step's:
16.690 +0.73 0.194 +0.80
16.359 +1.53 0.199 +1.27
16.625 -0.31 0.131 +0.10
16.632 +0.02 0.052 +0.03
16.626 +0.08 0.016 0.00
Relaxed:
P1; a 6.829, b 6.845, c 14.534, α 86.8, β 81.3, γ 82.2
Sr 0.216 0.160 0.903
Sr 0.942 0.551 0.095
Sr 0.094 0.302 0.495
Sn 0.643 0.919 0.253
Sn 0.495 0.802 0.732
Mo 0.736 0.825 0.481
Mo 0.383 0.673 0.988
Mo 0.120 0.054 0.242
Mo 0.461 0.463 0.269
Mo 0.031 0.652 0.727
Mo 0.769 0.044 0.000
Mo 0.553 0.277 0.656
O 0.574 0.911 0.394
O 0.423 0.278 0.563
O 0.398 0.785 0.870
O 0.614 0.631 0.027
O 0.806 0.226 0.621
O 0.206 0.828 0.058
O 0.941 0.903 0.921
O 0.271 0.456 0.987
O 0.870 0.268 0.995
O 0.584 0.857 0.594
O 0.365 0.915 0.223
O 0.665 0.618 0.241
O 0.533 0.081 0.965
O 0.934 0.887 0.275
O 0.091 0.455 0.803
O 0.778 0.766 0.759
O 0.051 0.560 0.618
O 0.342 0.498 0.381
O 0.118 0.208 0.332
O 0.764 0.924 0.116
O 0.063 0.206 0.149
O 0.465 0.101 0.748
O 0.504 0.511 0.711
O 0.827 0.580 0.464
O 0.200 0.839 0.718
O 0.930 0.963 0.476
O 0.597 0.218 0.253
O 0.288 0.509 0.193
Sr has 7 or 8 O at 2.45–2.91 Å; Sn has 6 O at 2.01–2.06 Å; Mo has 4 O at 1.72–1.85 Å.
By those neighbours, the Sr polyhedra share edges with one another and form isolated groups; no two Sn share an anion; no two Mo share an anion. All the bonds between cations and anions together form a three-dimensional network.

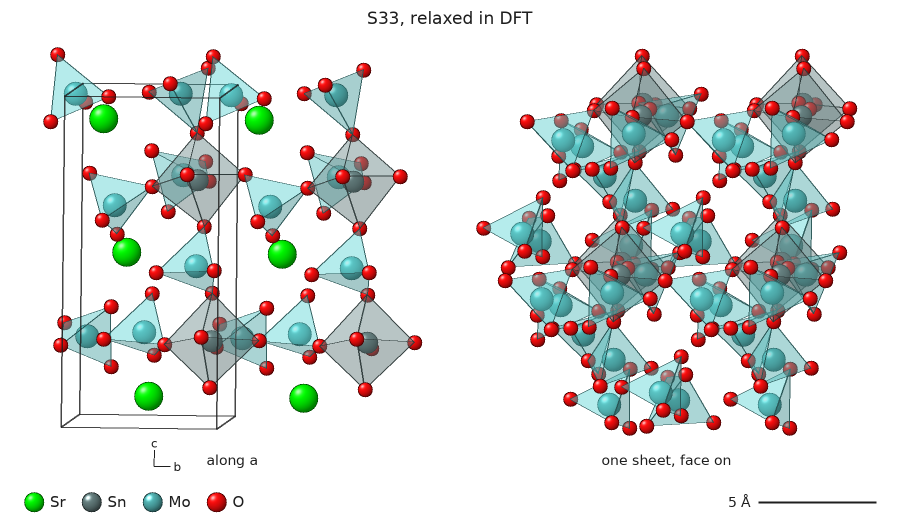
S33, relaxed in DFT, seen along a (left) and as one sheet, face on (right), with its conventional cell outlined. Polyhedra are drawn round Sn and Mo, and the bonds of Sr are left out.

Volume 16.63 Å³/atom. Energy +25.9 meV/atom above DFT's lowest, where the learned potential had +13.8 above its own lowest of these.
On the final k-mesh, 4×4×2, the largest force is 0.014 eV/Å.
The gap is 3.79 eV, and the smallest direct one 3.80 eV.
The valence top lies at k = (0.000, 0.500, 0.000) in the calculated cell's axes, and is 96% O p. Its inverse masses along x, y and z are 0.03, 0.26 and 0.01 per electron mass.
The conduction bottom lies at k = (0.500, 0.000, 0.500) in the calculated cell's axes, and is 59% Mo d, 25% O p and 8% Sn s. Its inverse masses along x, y and z are 0.16, 0.23 and 0.19 per electron mass.
The relaxation and the bands in r²SCAN+rVV10 took 5220 s on 16 CPU cores (Intel(R) Xeon(R) Processor).
In our DFT code, on that code's own k-mesh, r²SCAN without rVV10 gives a gap of 3.84 eV and the hybrid with 22.6% exact exchange 5.77 eV. That share is 1/ε∞, with ε∞ = 4.43 from r²SCAN's linear response for F1-1, since this one's own ε∞ wasn't calculated. Adding the shift gives 5.72 eV.
The density of states per eV and atom, smeared by 0.1 eV, against the energy in eV from the valence top. An orbital's share counts only what lies in the atoms' spheres. Energies with no states are left out. Columns: total, O p, Sr d, Mo d.
-7.4: 0.04 0.01 0.00 0.00
-7.2: 0.19 0.08 0.00 0.02
-7.0: 0.21 0.09 0.00 0.02
-6.8: 0.06 0.02 0.00 0.01
-5.6: 0.04 0.02 0.00 0.01
-5.4: 0.13 0.07 0.00 0.02
-5.2: 0.45 0.24 0.00 0.08
-5.0: 0.42 0.22 0.00 0.07
-4.8: 0.31 0.17 0.00 0.05
-4.6: 0.15 0.08 0.00 0.02
-4.4: 0.21 0.10 0.00 0.05
-4.2: 0.72 0.36 0.00 0.17
-4.0: 1.01 0.50 0.00 0.24
-3.8: 1.22 0.61 0.00 0.29
-3.6: 1.26 0.63 0.00 0.31
-3.4: 1.18 0.59 0.00 0.28
-3.2: 0.94 0.48 0.00 0.22
-3.0: 0.72 0.38 0.00 0.13
-2.8: 0.43 0.25 0.00 0.05
-2.6: 0.31 0.19 0.00 0.02
-2.4: 0.38 0.24 0.00 0.02
-2.2: 0.56 0.36 0.00 0.02
-2.0: 0.69 0.44 0.00 0.02
-1.8: 0.93 0.61 0.01 0.03
-1.6: 0.98 0.65 0.01 0.02
-1.4: 1.05 0.72 0.01 0.02
-1.2: 1.14 0.80 0.01 0.02
-1.0: 1.28 0.91 0.01 0.01
-0.8: 1.36 0.99 0.00 0.01
-0.6: 1.26 0.94 0.00 0.01
-0.4: 0.87 0.65 0.00 0.01
-0.2: 0.31 0.23 0.00 0.00
0.0: 0.20 0.16 0.00 0.00
0.2: 0.01 0.01 0.00 0.00
3.6: 0.02 0.00 0.00 0.01
3.8: 0.26 0.05 0.00 0.13
4.0: 0.28 0.06 0.00 0.14
4.2: 0.56 0.13 0.00 0.30
4.4: 0.88 0.22 0.01 0.48
4.6: 0.99 0.25 0.01 0.53
4.8: 0.54 0.14 0.00 0.28
5.0: 0.26 0.06 0.00 0.12
5.2: 0.15 0.03 0.00 0.06
5.4: 0.06 0.01 0.00 0.02
5.6: 0.08 0.02 0.00 0.04
5.8: 0.32 0.06 0.00 0.14
6.0: 0.50 0.10 0.01 0.21
6.2: 0.84 0.18 0.02 0.35
6.4: 0.92 0.20 0.02 0.37
6.6: 0.82 0.18 0.02 0.31
6.8: 0.64 0.14 0.02 0.23
7.0: 0.55 0.13 0.01 0.19
7.2: 0.43 0.10 0.01 0.14
7.4: 0.17 0.04 0.00 0.03
7.6: 0.14 0.03 0.01 0.01
7.8: 0.12 0.02 0.01 0.01
8.0: 0.21 0.04 0.02 0.02
8.2: 0.29 0.05 0.03 0.02
8.4: 0.34 0.06 0.06 0.02
8.6: 0.28 0.04 0.06 0.01

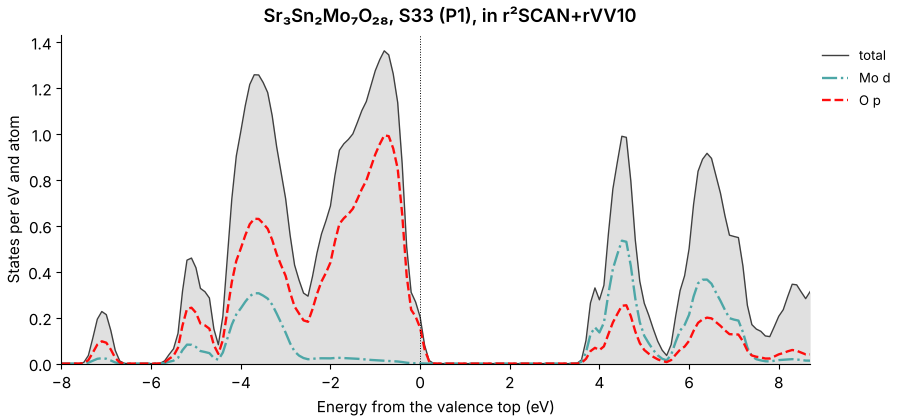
Density of states of S33, smeared by 0.1 eV. The gap on the k-mesh is 3.79 eV. The valence top has most weight on O p, and the conduction bottom on Mo d. No bands along a path were calculated for this cell of 40 atoms.

S37, an ordered state, has 40 atoms in the cell that was calculated.
Its relaxation, from the learned potential's structure, with the volume in Å³/atom, the pressure in GPa, the largest force in eV/Å and the energy in meV/atom above the last step's:
16.793 +0.78 0.211 +0.93
16.459 +1.23 0.213 +0.87
16.587 -0.23 0.083 +0.13
16.616 -0.21 0.062 +0.05
16.496 +0.17 0.064 +0.18
16.523 +0.12 0.025 +0.04
16.545 +0.10 0.039 +0.01
16.622 -0.17 0.034 +0.01
16.589 -0.04 0.011 0.00
Relaxed:
P1; a 6.861, b 6.925, c 14.428, α 86.2, β 79.6, γ 80.0
Sr 0.829 0.765 0.099
Sr 0.488 0.067 0.911
Sr 0.654 0.984 0.519
Sn 0.064 0.438 0.743
Sn 0.251 0.393 0.274
Mo 0.968 0.443 0.509
Mo 0.396 0.574 0.023
Mo 0.968 0.957 0.706
Mo 0.506 0.610 0.745
Mo 0.366 0.869 0.312
Mo 0.925 0.255 0.993
Mo 0.804 0.235 0.265
O 0.107 0.476 0.600
O 0.843 0.663 0.470
O 0.355 0.453 0.138
O 0.523 0.404 0.938
O 0.848 0.096 0.365
O 0.156 0.663 0.001
O 0.163 0.162 0.018
O 0.521 0.778 0.027
O 0.803 0.054 0.979
O 0.152 0.333 0.413
O 0.062 0.728 0.764
O 0.360 0.409 0.754
O 0.788 0.425 0.076
O 0.112 0.143 0.723
O 0.602 0.782 0.252
O 0.272 0.097 0.254
O 0.396 0.911 0.425
O 0.485 0.756 0.643
O 0.977 0.916 0.589
O 0.976 0.385 0.881
O 0.716 0.030 0.753
O 0.964 0.424 0.246
O 0.544 0.344 0.293
O 0.855 0.073 0.173
O 0.213 0.682 0.307
O 0.788 0.295 0.549
O 0.764 0.499 0.735
O 0.436 0.765 0.838
Sr has 6 O at 2.44–2.57 Å; Sn has 6 O at 2.00–2.06 Å; Mo has 4 O at 1.72–1.83 Å.
By those neighbours, the Sr polyhedra share edges with one another and form isolated groups; no two Sn share an anion; no two Mo share an anion. All the bonds between cations and anions together form a three-dimensional network.

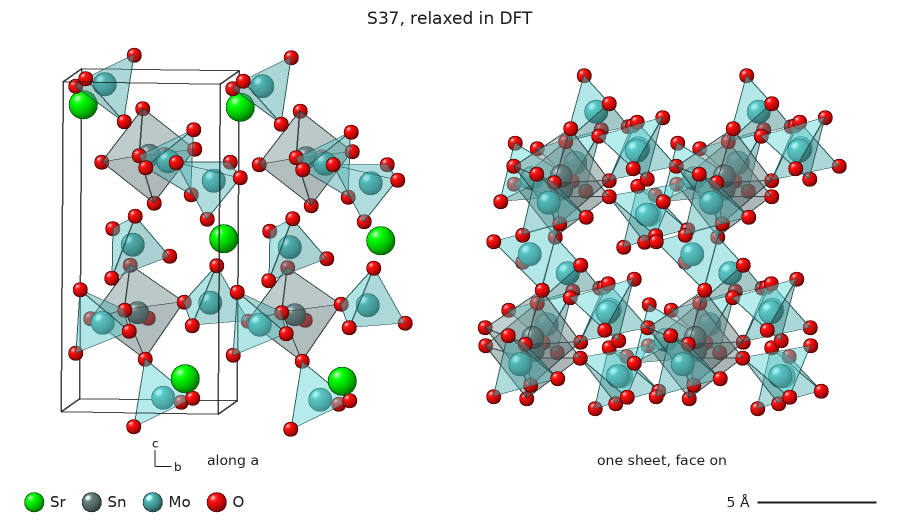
S37, relaxed in DFT, seen along a (left) and as one sheet, face on (right), with its conventional cell outlined. Polyhedra are drawn round Sn and Mo, and the bonds of Sr are left out.

Volume 16.59 Å³/atom. Energy +23.1 meV/atom above DFT's lowest, where the learned potential had +14.8 above its own lowest of these.
On the final k-mesh, 4×4×2, the largest force is 0.009 eV/Å.
The gap is 3.88 eV, and the smallest direct one 3.95 eV.
The valence top lies at k = (0.000, 0.500, 0.500) in the calculated cell's axes, and is 96% O p. Its inverse masses along x, y and z are 0.14, 0.18 and 0.05 per electron mass.
The conduction bottom lies at k = (0.500, 0.000, 0.000) in the calculated cell's axes, and is 56% Mo d, 24% O p, 11% Sn s and 4% O s. Its inverse masses along x, y and z are 0.24, 0.21 and 0.09 per electron mass.
The relaxation and the bands in r²SCAN+rVV10 took 5930 s on 16 CPU cores (Intel(R) Xeon(R) Processor).
In our DFT code, on that code's own k-mesh, r²SCAN without rVV10 gives a gap of 3.94 eV and the hybrid with 22.6% exact exchange 5.87 eV. That share is 1/ε∞, with ε∞ = 4.43 from r²SCAN's linear response for F1-1, since this one's own ε∞ wasn't calculated. Adding the shift gives 5.81 eV.
The density of states per eV and atom, smeared by 0.1 eV, against the energy in eV from the valence top. An orbital's share counts only what lies in the atoms' spheres. Energies with no states are left out. Columns: total, O p, Sr d, Mo d, Sn s.
-7.2: 0.03 0.01 0.00 0.00 0.01
-7.0: 0.24 0.10 0.00 0.03 0.05
-6.8: 0.22 0.09 0.00 0.02 0.04
-6.6: 0.02 0.01 0.00 0.00 0.00
-5.4: 0.03 0.01 0.00 0.01 0.00
-5.2: 0.18 0.09 0.00 0.04 0.00
-5.0: 0.51 0.27 0.00 0.10 0.00
-4.8: 0.49 0.26 0.00 0.09 0.00
-4.6: 0.26 0.14 0.00 0.04 0.00
-4.4: 0.05 0.03 0.00 0.01 0.00
-4.2: 0.36 0.18 0.00 0.09 0.00
-4.0: 0.97 0.48 0.00 0.23 0.00
-3.8: 1.19 0.59 0.01 0.29 0.00
-3.6: 1.26 0.63 0.01 0.31 0.00
-3.4: 1.25 0.62 0.01 0.30 0.00
-3.2: 1.15 0.57 0.00 0.27 0.00
-3.0: 0.76 0.39 0.00 0.16 0.00
-2.8: 0.47 0.26 0.00 0.07 0.00
-2.6: 0.40 0.24 0.00 0.03 0.00
-2.4: 0.27 0.17 0.00 0.02 0.00
-2.2: 0.47 0.30 0.00 0.02 0.00
-2.0: 0.58 0.37 0.00 0.02 0.00
-1.8: 0.80 0.52 0.00 0.02 0.00
-1.6: 0.94 0.62 0.01 0.02 0.00
-1.4: 0.99 0.66 0.01 0.02 0.00
-1.2: 1.11 0.77 0.01 0.02 0.00
-1.0: 1.31 0.93 0.01 0.01 0.00
-0.8: 1.30 0.94 0.01 0.01 0.00
-0.6: 1.37 1.02 0.01 0.01 0.00
-0.4: 1.14 0.85 0.00 0.01 0.00
-0.2: 0.65 0.49 0.00 0.00 0.00
0.0: 0.24 0.18 0.00 0.00 0.00
0.2: 0.01 0.01 0.00 0.00 0.00
3.8: 0.08 0.02 0.00 0.04 0.01
4.0: 0.35 0.07 0.00 0.16 0.03
4.2: 0.31 0.07 0.00 0.16 0.01
4.4: 0.88 0.21 0.01 0.48 0.00
4.6: 1.08 0.27 0.01 0.59 0.00
4.8: 0.73 0.19 0.01 0.39 0.00
5.0: 0.29 0.07 0.00 0.14 0.01
5.2: 0.19 0.04 0.00 0.08 0.01
5.4: 0.09 0.02 0.00 0.03 0.01
5.6: 0.04 0.01 0.00 0.01 0.00
5.8: 0.21 0.04 0.00 0.09 0.00
6.0: 0.51 0.10 0.01 0.22 0.00
6.2: 0.70 0.14 0.01 0.29 0.00
6.4: 0.75 0.16 0.02 0.31 0.00
6.6: 0.87 0.19 0.02 0.34 0.00
6.8: 0.88 0.19 0.02 0.33 0.00
7.0: 0.54 0.12 0.01 0.20 0.00
7.2: 0.34 0.08 0.01 0.11 0.00
7.4: 0.31 0.07 0.01 0.09 0.00
7.6: 0.20 0.04 0.01 0.04 0.00
7.8: 0.14 0.03 0.01 0.02 0.00
8.0: 0.18 0.04 0.01 0.02 0.01
8.2: 0.26 0.05 0.03 0.02 0.01
8.4: 0.31 0.05 0.04 0.02 0.01
8.6: 0.39 0.06 0.08 0.02 0.01

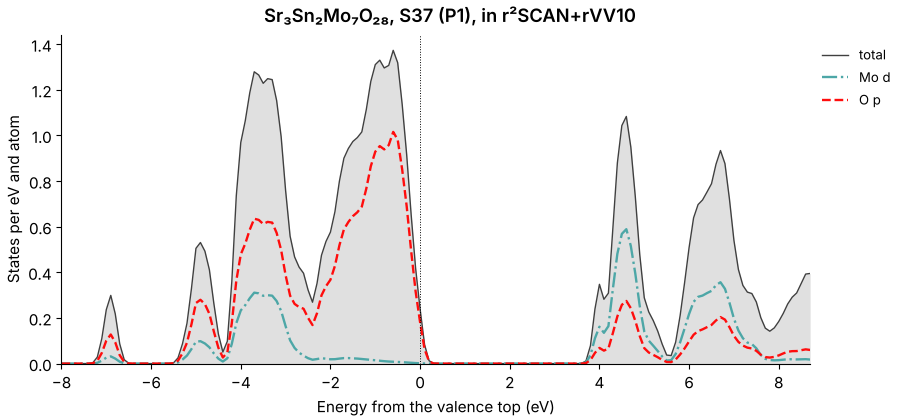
Density of states of S37, smeared by 0.1 eV. The gap on the k-mesh is 3.88 eV. The valence top has most weight on O p, and the conduction bottom on Mo d. No bands along a path were calculated for this cell of 40 atoms.

S44, an ordered state, has 40 atoms in the cell that was calculated.
Its relaxation, from the learned potential's structure, with the volume in Å³/atom, the pressure in GPa, the largest force in eV/Å and the energy in meV/atom above the last step's:
13.466 +1.24 0.366 +1.25
13.737 -0.19 0.365 +2.06
13.497 -0.10 0.091 +0.11
13.505 -0.03 0.041 +0.04
13.501 +0.02 0.026 0.00
Relaxed:
P1; a 7.378, b 7.427, c 10.204, α 102.7, β 92.0, γ 97.2
Sr 0.204 0.359 0.549
Sr 0.741 0.224 0.828
Sr 0.151 0.706 0.865
Sn 0.509 0.361 0.203
Sn 0.674 0.776 0.465
Mo 0.171 0.803 0.498
Mo 0.662 0.732 0.773
Mo 0.460 0.856 0.202
Mo 0.645 0.276 0.509
Mo 0.232 0.252 0.941
Mo 0.002 0.406 0.201
Mo 0.977 0.915 0.221
O 0.740 0.889 0.174
O 0.559 0.644 0.276
O 0.604 0.011 0.406
O 0.179 0.371 0.817
O 0.458 0.312 0.385
O 0.435 0.625 0.745
O 0.238 0.028 0.853
O 0.191 0.035 0.572
O 0.486 0.323 0.992
O 0.457 0.066 0.151
O 0.398 0.745 0.509
O 0.247 0.853 0.297
O 0.518 0.258 0.646
O 0.663 0.917 0.909
O 0.247 0.355 0.146
O 0.035 0.151 0.300
O 0.105 0.516 0.361
O 0.964 0.600 0.142
O 0.931 0.813 0.392
O 0.738 0.900 0.662
O 0.810 0.582 0.822
O 0.699 0.545 0.541
O 0.989 0.244 0.006
O 0.074 0.908 0.069
O 0.868 0.258 0.568
O 0.769 0.318 0.232
O 0.079 0.688 0.619
O 0.383 0.696 0.056
Sr has 7 or 9 O at 2.41–2.90 Å; Sn has 6 O at 1.99–2.12 Å; Mo has 4 or 5 O at 1.71–2.09 Å, not counting any longer bonds.
By those neighbours, the Sr polyhedra share corners and faces with one another and form chains; the Sn polyhedra share corners with one another and form isolated groups; the Mo polyhedra share corners and edges with one another and form isolated groups. All the bonds between cations and anions together form a three-dimensional network.

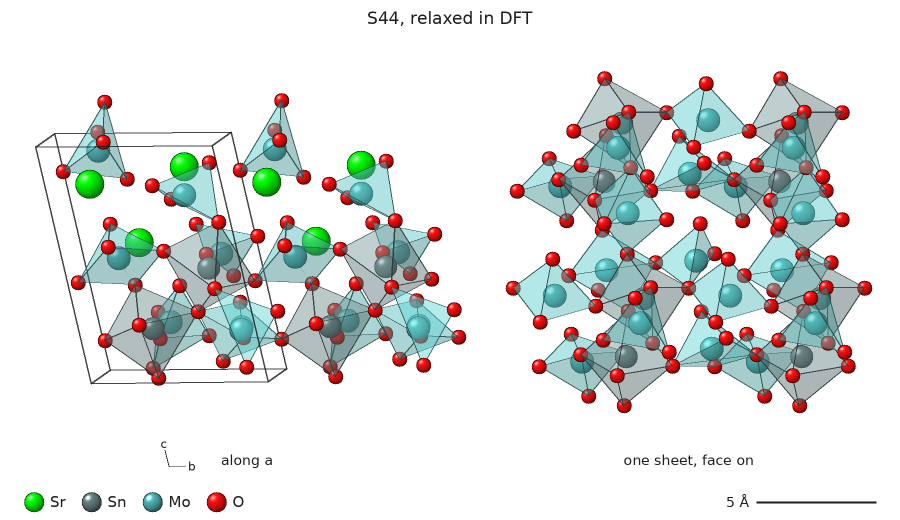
S44, relaxed in DFT, seen along a (left) and as one sheet, face on (right), with its conventional cell outlined. Polyhedra are drawn round Sn and Mo, and the bonds of Sr are left out.

Volume 13.50 Å³/atom. Energy +21.3 meV/atom above DFT's lowest, where the learned potential had +16.4 above its own lowest of these.
On the final k-mesh, 3×3×3, the largest force is 0.030 eV/Å.
The gap is 2.70 eV, and direct.
The valence top lies at k = (0.333, 0.000, 0.000) in the calculated cell's axes, and is 96% O p. Its inverse masses along x, y and z are 0.04, 0.17 and 0.03 per electron mass.
The conduction bottom lies at k = (0.333, 0.000, 0.000) in the calculated cell's axes, and is 69% Mo d and 26% O p. Its inverse masses along x, y and z are 0.57, -0.05 and 0.09 per electron mass.
The relaxation and the bands in r²SCAN+rVV10 took 3900 s on 16 CPU cores (AMD EPYC).
In our DFT code, on that code's own k-mesh, r²SCAN without rVV10 gives a gap of 2.71 eV and the hybrid with 22.6% exact exchange 4.57 eV. That share is 1/ε∞, with ε∞ = 4.43 from r²SCAN's linear response for F1-1, since this one's own ε∞ wasn't calculated. Adding the shift gives 4.56 eV.
The density of states per eV and atom, smeared by 0.1 eV, against the energy in eV from the valence top. An orbital's share counts only what lies in the atoms' spheres. Energies with no states are left out. Columns: total, O p, Sr d, Mo d.
-7.8: 0.02 0.01 0.00 0.00
-7.6: 0.09 0.04 0.00 0.01
-7.4: 0.12 0.05 0.00 0.01
-7.2: 0.04 0.02 0.00 0.00
-7.0: 0.09 0.04 0.00 0.01
-6.8: 0.12 0.05 0.00 0.01
-6.6: 0.02 0.01 0.00 0.00
-6.2: 0.10 0.05 0.00 0.02
-6.0: 0.28 0.14 0.00 0.06
-5.8: 0.32 0.16 0.00 0.07
-5.6: 0.47 0.23 0.00 0.10
-5.4: 0.46 0.23 0.00 0.09
-5.2: 0.37 0.18 0.00 0.08
-5.0: 0.44 0.22 0.00 0.09
-4.8: 0.57 0.28 0.00 0.12
-4.6: 0.76 0.38 0.00 0.16
-4.4: 0.82 0.41 0.00 0.17
-4.2: 0.79 0.40 0.00 0.16
-4.0: 0.75 0.39 0.00 0.15
-3.8: 0.76 0.40 0.00 0.15
-3.6: 0.77 0.41 0.00 0.15
-3.4: 0.75 0.41 0.00 0.13
-3.2: 0.68 0.38 0.00 0.10
-3.0: 0.66 0.39 0.00 0.08
-2.8: 0.55 0.34 0.00 0.05
-2.6: 0.69 0.43 0.00 0.05
-2.4: 0.63 0.41 0.00 0.03
-2.2: 0.72 0.48 0.00 0.03
-2.0: 0.85 0.57 0.01 0.03
-1.8: 1.02 0.70 0.01 0.03
-1.6: 0.99 0.70 0.01 0.02
-1.4: 1.01 0.73 0.01 0.02
-1.2: 0.99 0.73 0.01 0.01
-1.0: 1.08 0.81 0.00 0.01
-0.8: 1.00 0.76 0.00 0.01
-0.6: 0.60 0.46 0.00 0.01
-0.4: 0.30 0.23 0.00 0.00
-0.2: 0.08 0.06 0.00 0.00
0.0: 0.19 0.15 0.00 0.00
0.2: 0.02 0.01 0.00 0.00
2.6: 0.10 0.02 0.00 0.06
2.8: 0.30 0.07 0.00 0.17
3.0: 0.31 0.07 0.00 0.17
3.2: 0.49 0.11 0.00 0.27
3.4: 0.60 0.14 0.00 0.33
3.6: 0.58 0.14 0.00 0.32
3.8: 0.52 0.13 0.00 0.28
4.0: 0.69 0.17 0.01 0.37
4.2: 0.77 0.20 0.01 0.42
4.4: 0.39 0.10 0.00 0.21
4.6: 0.21 0.06 0.00 0.11
4.8: 0.04 0.01 0.00 0.02
5.0: 0.04 0.01 0.00 0.01
5.2: 0.18 0.04 0.00 0.06
5.4: 0.28 0.06 0.01 0.11
5.6: 0.38 0.08 0.01 0.15
5.8: 0.26 0.05 0.01 0.10
6.0: 0.38 0.08 0.01 0.15
6.2: 0.41 0.09 0.01 0.16
6.4: 0.10 0.02 0.00 0.04
6.6: 0.18 0.03 0.01 0.07
6.8: 0.26 0.05 0.01 0.10
7.0: 0.21 0.04 0.01 0.09
7.2: 0.32 0.06 0.01 0.12
7.4: 0.22 0.04 0.01 0.08
7.6: 0.26 0.05 0.02 0.08
7.8: 0.38 0.07 0.06 0.10
8.0: 0.40 0.07 0.09 0.08
8.2: 0.35 0.06 0.08 0.07
8.4: 0.36 0.06 0.07 0.08
8.6: 0.31 0.05 0.08 0.05
8.8: 0.27 0.04 0.09 0.03

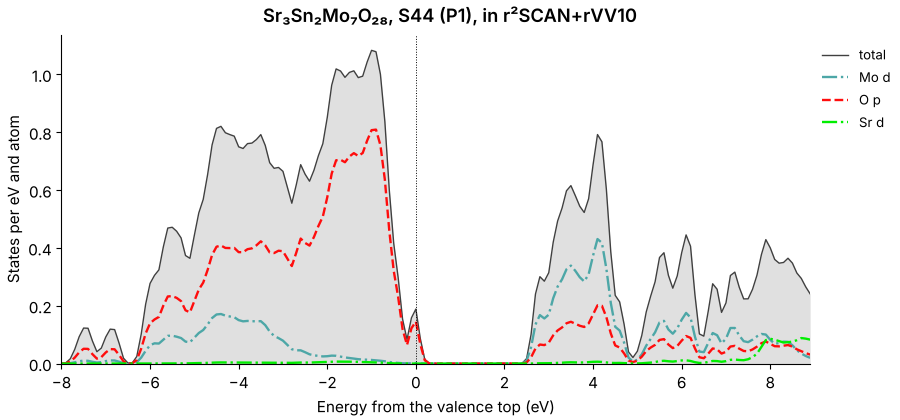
Density of states of S44, smeared by 0.1 eV. The gap on the k-mesh is 2.70 eV. The valence top has most weight on O p, and the conduction bottom on Mo d. No bands along a path were calculated for this cell of 40 atoms.

S45, an ordered state, has 40 atoms in the cell that was calculated.
Its relaxation, from the learned potential's structure, with the volume in Å³/atom, the pressure in GPa, the largest force in eV/Å and the energy in meV/atom above the last step's:
16.590 +0.78 0.220 +0.76
16.260 +1.34 0.222 +1.02
16.500 -0.20 0.096 +0.11
16.479 -0.03 0.041 +0.03
16.477 +0.04 0.024 0.00
Relaxed:
P1; a 6.778, b 6.899, c 14.531, α 84.3, β 80.0, γ 81.1
Sr 0.829 0.803 0.096
Sr 0.467 0.110 0.906
Sr 0.615 0.002 0.525
Sn 0.059 0.446 0.757
Sn 0.230 0.427 0.275
Mo 0.976 0.459 0.517
Mo 0.383 0.617 0.022
Mo 0.041 0.974 0.693
Mo 0.504 0.612 0.747
Mo 0.345 0.900 0.304
Mo 0.907 0.303 0.998
Mo 0.787 0.258 0.266
O 0.113 0.443 0.616
O 0.875 0.702 0.495
O 0.319 0.503 0.138
O 0.506 0.447 0.941
O 0.819 0.114 0.368
O 0.776 0.459 0.085
O 0.151 0.203 0.016
O 0.523 0.814 0.020
O 0.152 0.723 0.990
O 0.153 0.371 0.417
O 0.206 0.029 0.594
O 0.356 0.398 0.775
O 0.779 0.107 0.981
O 0.048 0.150 0.777
O 0.571 0.823 0.235
O 0.234 0.137 0.255
O 0.400 0.917 0.414
O 0.501 0.709 0.633
O 0.799 0.983 0.669
O 0.951 0.465 0.894
O 0.120 0.730 0.745
O 0.938 0.459 0.253
O 0.527 0.367 0.287
O 0.850 0.101 0.175
O 0.184 0.716 0.302
O 0.780 0.319 0.540
O 0.760 0.496 0.744
O 0.461 0.810 0.817
Sr has 6 or 7 O at 2.43–2.76 Å; Sn has 6 O at 2.01–2.05 Å; Mo has 4 O at 1.72–1.89 Å.
By those neighbours, the Sr polyhedra share edges with one another and form isolated groups; no two Sn share an anion; no two Mo share an anion. All the bonds between cations and anions together form a three-dimensional network.

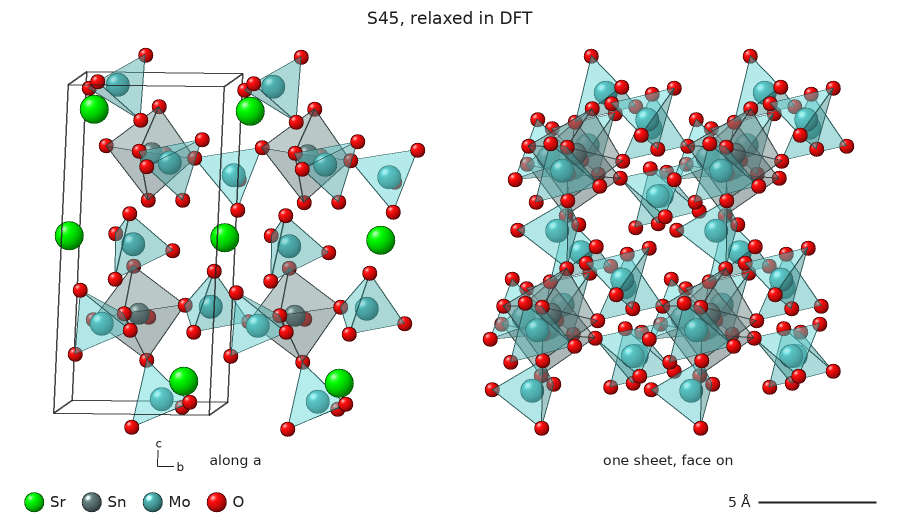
S45, relaxed in DFT, seen along a (left) and as one sheet, face on (right), with its conventional cell outlined. Polyhedra are drawn round Sn and Mo, and the bonds of Sr are left out.

Volume 16.48 Å³/atom. Energy +25.4 meV/atom above DFT's lowest, where the learned potential had +16.6 above its own lowest of these.
On the final k-mesh, 4×4×2, the largest force is 0.023 eV/Å.
The gap is 3.80 eV, and the smallest direct one 3.82 eV.
The valence top lies at k = (0.500, 0.250, 0.000) in the calculated cell's axes, and is 96% O p. Its inverse masses along x, y and z are 0.16, 0.13 and 0.19 per electron mass.
The conduction bottom lies at k = (0.500, 0.000, 0.500) in the calculated cell's axes, and is 58% Mo d, 26% O p and 9% Sn s. Its inverse masses along x, y and z are 0.39, 0.41 and 0.16 per electron mass.
The relaxation and the bands in r²SCAN+rVV10 took 3883 s on 16 CPU cores (AMD EPYC).
In our DFT code, on that code's own k-mesh, r²SCAN without rVV10 gives a gap of 3.87 eV and the hybrid with 22.6% exact exchange 5.78 eV. That share is 1/ε∞, with ε∞ = 4.43 from r²SCAN's linear response for F1-1, since this one's own ε∞ wasn't calculated. Adding the shift gives 5.72 eV.
The density of states per eV and atom, smeared by 0.1 eV, against the energy in eV from the valence top. An orbital's share counts only what lies in the atoms' spheres. Energies with no states are left out. Columns: total, O p, Sr d, Mo d, Sn s.
-7.2: 0.02 0.01 0.00 0.00 0.00
-7.0: 0.23 0.10 0.00 0.03 0.04
-6.8: 0.23 0.10 0.00 0.02 0.04
-6.6: 0.02 0.01 0.00 0.00 0.00
-5.6: 0.01 0.00 0.00 0.00 0.00
-5.4: 0.07 0.03 0.00 0.01 0.00
-5.2: 0.17 0.09 0.00 0.03 0.00
-5.0: 0.44 0.23 0.00 0.08 0.00
-4.8: 0.47 0.25 0.00 0.08 0.00
-4.6: 0.28 0.15 0.00 0.05 0.00
-4.4: 0.14 0.07 0.00 0.03 0.00
-4.2: 0.37 0.18 0.00 0.09 0.00
-4.0: 0.90 0.44 0.00 0.21 0.00
-3.8: 1.14 0.56 0.01 0.27 0.00
-3.6: 1.20 0.60 0.01 0.29 0.00
-3.4: 1.21 0.61 0.01 0.29 0.00
-3.2: 1.11 0.55 0.00 0.26 0.00
-3.0: 0.85 0.43 0.00 0.19 0.00
-2.8: 0.53 0.29 0.00 0.08 0.00
-2.6: 0.39 0.23 0.00 0.04 0.00
-2.4: 0.32 0.20 0.00 0.02 0.00
-2.2: 0.48 0.30 0.00 0.03 0.00
-2.0: 0.47 0.30 0.00 0.02 0.00
-1.8: 0.79 0.51 0.00 0.02 0.00
-1.6: 0.95 0.63 0.01 0.02 0.00
-1.4: 1.07 0.72 0.01 0.03 0.00
-1.2: 1.12 0.77 0.00 0.02 0.00
-1.0: 1.21 0.85 0.01 0.02 0.00
-0.8: 1.17 0.84 0.01 0.01 0.00
-0.6: 1.33 0.98 0.01 0.01 0.00
-0.4: 1.32 0.99 0.00 0.01 0.00
-0.2: 0.70 0.53 0.00 0.00 0.00
0.0: 0.28 0.21 0.00 0.00 0.00
0.2: 0.02 0.01 0.00 0.00 0.00
3.8: 0.09 0.02 0.00 0.04 0.01
4.0: 0.30 0.06 0.00 0.14 0.02
4.2: 0.46 0.10 0.00 0.24 0.01
4.4: 0.78 0.18 0.01 0.42 0.00
4.6: 0.96 0.24 0.01 0.52 0.00
4.8: 0.81 0.21 0.01 0.44 0.00
5.0: 0.25 0.06 0.00 0.12 0.01
5.2: 0.22 0.04 0.00 0.09 0.01
5.4: 0.12 0.02 0.00 0.05 0.01
5.6: 0.09 0.02 0.00 0.04 0.00
5.8: 0.22 0.04 0.00 0.10 0.00
6.0: 0.36 0.07 0.01 0.16 0.00
6.2: 0.67 0.14 0.01 0.28 0.00
6.4: 0.79 0.16 0.02 0.32 0.00
6.6: 0.79 0.17 0.02 0.31 0.00
6.8: 0.73 0.16 0.02 0.28 0.00
7.0: 0.69 0.15 0.02 0.25 0.00
7.2: 0.41 0.09 0.01 0.14 0.00
7.4: 0.29 0.06 0.01 0.08 0.00
7.6: 0.26 0.05 0.01 0.06 0.00
7.8: 0.16 0.03 0.01 0.02 0.00
8.0: 0.19 0.04 0.01 0.02 0.01
8.2: 0.26 0.05 0.03 0.02 0.01
8.4: 0.32 0.06 0.05 0.02 0.01
8.6: 0.39 0.06 0.09 0.02 0.01
8.8: 0.30 0.04 0.08 0.01 0.01

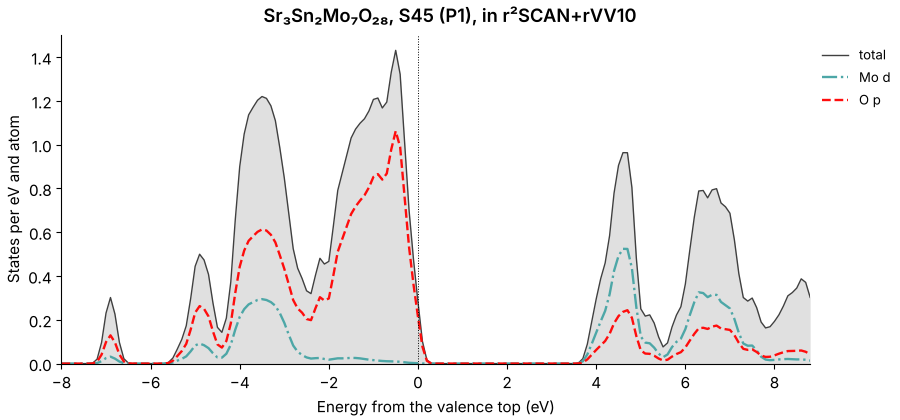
Density of states of S45, smeared by 0.1 eV. The gap on the k-mesh is 3.80 eV. The valence top has most weight on O p, and the conduction bottom on Mo d. No bands along a path were calculated for this cell of 40 atoms.

S55, an ordered state that relaxes into another polymorph, has 40 atoms in the cell that was calculated.
Its relaxation, from the learned potential's structure, with the volume in Å³/atom, the pressure in GPa, the largest force in eV/Å and the energy in meV/atom above the last step's:
16.357 +0.75 0.211 +5.24
16.031 +1.41 0.223 +5.48
16.257 -0.24 0.123 +4.36
16.227 -0.10 0.067 +4.22
16.219 -0.01 0.056 +4.10
16.198 -0.11 0.217 +3.91
16.213 -0.15 0.163 +3.56
16.230 -0.36 0.297 +3.03
16.253 -0.65 0.391 +2.49
16.315 -0.39 0.380 +1.77
16.326 -0.49 0.619 +1.73
16.295 +0.21 0.522 +1.21
16.364 -0.23 0.747 +1.27
16.419 +0.15 0.596 +1.23
16.375 -0.23 0.486 +0.77
16.439 +0.31 0.523 +1.19
16.422 -0.07 0.214 +0.52
16.417 +0.23 0.393 +0.54
16.430 +0.01 0.178 +0.38
16.451 +0.05 0.138 +0.42
16.478 +0.11 0.201 +0.35
16.496 -0.02 0.132 +0.31
16.517 +0.02 0.158 +0.31
16.537 -0.05 0.108 +0.21
16.606 -0.09 0.185 +0.16
16.623 0.00 0.130 +0.11
16.640 -0.01 0.061 +0.06
16.665 -0.12 0.079 +0.07
16.641 -0.05 0.069 +0.04
16.627 -0.01 0.079 +0.03
16.640 -0.09 0.060 +0.02
16.608 0.00 0.044 +0.01
16.616 -0.02 0.040 0.00
Relaxed:
P1; a 6.866, b 6.920, c 14.448, α 86.3, β 79.6, γ 80.0
Sr 0.822 0.768 0.100
Sr 0.481 0.067 0.913
Sr 0.646 0.985 0.520
Sn 0.057 0.440 0.744
Sn 0.244 0.393 0.275
Mo 0.960 0.445 0.510
Mo 0.390 0.574 0.026
Mo 0.959 0.959 0.708
Mo 0.499 0.612 0.746
Mo 0.360 0.869 0.313
Mo 0.918 0.257 0.993
Mo 0.796 0.237 0.267
O 0.098 0.480 0.601
O 0.835 0.664 0.471
O 0.351 0.451 0.140
O 0.516 0.406 0.940
O 0.841 0.097 0.366
O 0.149 0.663 0.004
O 0.155 0.165 0.019
O 0.513 0.779 0.030
O 0.796 0.056 0.981
O 0.145 0.334 0.415
O 0.053 0.731 0.765
O 0.351 0.412 0.755
O 0.780 0.428 0.076
O 0.105 0.146 0.722
O 0.596 0.782 0.254
O 0.267 0.098 0.255
O 0.388 0.912 0.427
O 0.478 0.758 0.645
O 0.964 0.917 0.591
O 0.970 0.385 0.881
O 0.709 0.034 0.756
O 0.958 0.425 0.248
O 0.536 0.347 0.296
O 0.846 0.076 0.175
O 0.206 0.684 0.307
O 0.781 0.296 0.550
O 0.757 0.501 0.736
O 0.428 0.767 0.840
Sr has 6 O at 2.44–2.58 Å; Sn has 6 O at 2.00–2.06 Å; Mo has 4 O at 1.72–1.83 Å.
By those neighbours, the Sr polyhedra share edges with one another and form isolated groups; no two Sn share an anion; no two Mo share an anion. All the bonds between cations and anions together form a three-dimensional network.

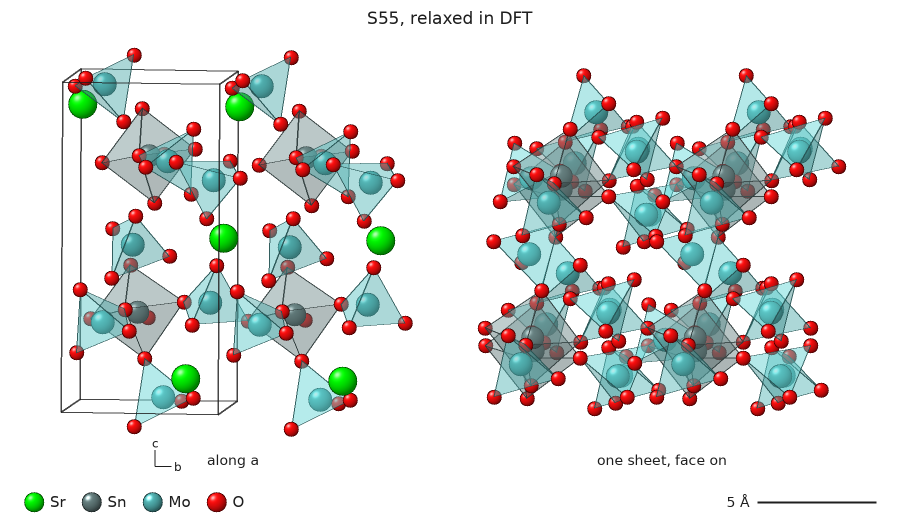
S55, relaxed in DFT, seen along a (left) and as one sheet, face on (right), with its conventional cell outlined. Polyhedra are drawn round Sn and Mo, and the bonds of Sr are left out.

Volume 16.62 Å³/atom. Energy +23.1 meV/atom above DFT's lowest, where the learned potential had +17.6 above its own lowest of these.
On the final k-mesh, 4×4×2, the largest force is 0.040 eV/Å.
The gap is 3.90 eV, and the smallest direct one 3.96 eV.
The valence top lies at k = (0.000, 0.500, 0.500) in the calculated cell's axes, and is 96% O p. Its inverse masses along x, y and z are 0.15, 0.18 and 0.07 per electron mass.
The conduction bottom lies at k = (0.500, 0.000, 0.000) in the calculated cell's axes, and is 56% Mo d, 24% O p, 11% Sn s and 4% O s. Its inverse masses along x, y and z are 0.24, 0.22 and 0.10 per electron mass.
The relaxation and the bands in r²SCAN+rVV10 took 13135 s on 16 CPU cores (AMD EPYC).
In our DFT code, on that code's own k-mesh, r²SCAN without rVV10 gives a gap of 3.96 eV and the hybrid with 22.6% exact exchange 5.88 eV. That share is 1/ε∞, with ε∞ = 4.43 from r²SCAN's linear response for F1-1, since this one's own ε∞ wasn't calculated. Adding the shift gives 5.82 eV.
The density of states per eV and atom, smeared by 0.1 eV, against the energy in eV from the valence top. An orbital's share counts only what lies in the atoms' spheres. Energies with no states are left out. Columns: total, O p, Sr d, Mo d, Sn s.
-7.2: 0.02 0.01 0.00 0.00 0.00
-7.0: 0.22 0.09 0.00 0.02 0.04
-6.8: 0.24 0.10 0.00 0.02 0.05
-6.6: 0.02 0.01 0.00 0.00 0.00
-5.4: 0.02 0.01 0.00 0.00 0.00
-5.2: 0.16 0.08 0.00 0.03 0.00
-5.0: 0.49 0.26 0.00 0.09 0.00
-4.8: 0.51 0.27 0.00 0.09 0.00
-4.6: 0.28 0.15 0.00 0.05 0.00
-4.4: 0.05 0.03 0.00 0.01 0.00
-4.2: 0.30 0.15 0.00 0.07 0.00
-4.0: 0.96 0.48 0.00 0.23 0.00
-3.8: 1.18 0.58 0.01 0.28 0.00
-3.6: 1.27 0.63 0.01 0.31 0.00
-3.4: 1.26 0.63 0.01 0.30 0.00
-3.2: 1.18 0.59 0.00 0.28 0.00
-3.0: 0.77 0.39 0.00 0.17 0.00
-2.8: 0.47 0.26 0.00 0.07 0.00
-2.6: 0.40 0.24 0.00 0.04 0.00
-2.4: 0.28 0.17 0.00 0.02 0.00
-2.2: 0.46 0.29 0.00 0.02 0.00
-2.0: 0.57 0.36 0.00 0.02 0.00
-1.8: 0.78 0.51 0.00 0.02 0.00
-1.6: 0.94 0.62 0.01 0.02 0.00
-1.4: 1.00 0.67 0.01 0.02 0.00
-1.2: 1.10 0.75 0.01 0.02 0.00
-1.0: 1.30 0.92 0.01 0.01 0.00
-0.8: 1.33 0.96 0.01 0.01 0.00
-0.6: 1.39 1.03 0.01 0.01 0.00
-0.4: 1.14 0.85 0.00 0.01 0.00
-0.2: 0.67 0.51 0.00 0.00 0.00
0.0: 0.24 0.18 0.00 0.00 0.00
0.2: 0.01 0.01 0.00 0.00 0.00
3.8: 0.06 0.01 0.00 0.03 0.01
4.0: 0.35 0.07 0.00 0.16 0.03
4.2: 0.28 0.06 0.00 0.15 0.01
4.4: 0.85 0.20 0.01 0.47 0.00
4.6: 1.12 0.28 0.01 0.61 0.00
4.8: 0.76 0.20 0.01 0.41 0.00
5.0: 0.29 0.07 0.00 0.14 0.01
5.2: 0.19 0.04 0.00 0.08 0.01
5.4: 0.09 0.02 0.00 0.03 0.01
5.6: 0.03 0.01 0.00 0.01 0.00
5.8: 0.19 0.04 0.00 0.09 0.00
6.0: 0.49 0.09 0.01 0.21 0.00
6.2: 0.69 0.14 0.01 0.29 0.00
6.4: 0.76 0.16 0.02 0.31 0.00
6.6: 0.89 0.19 0.02 0.35 0.00
6.8: 0.88 0.19 0.02 0.33 0.00
7.0: 0.55 0.12 0.01 0.20 0.00
7.2: 0.34 0.08 0.01 0.11 0.00
7.4: 0.31 0.07 0.01 0.09 0.00
7.6: 0.20 0.04 0.01 0.04 0.00
7.8: 0.14 0.03 0.01 0.02 0.00
8.0: 0.18 0.04 0.01 0.01 0.01
8.2: 0.26 0.05 0.02 0.02 0.01
8.4: 0.30 0.05 0.04 0.02 0.01
8.6: 0.39 0.06 0.09 0.02 0.01

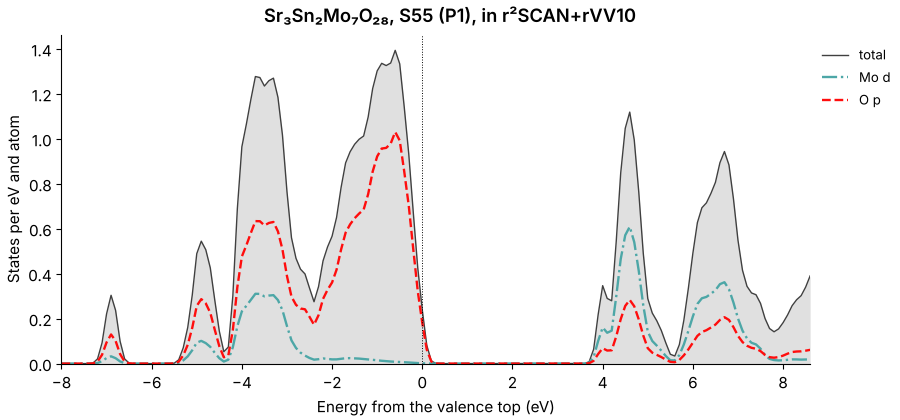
Density of states of S55, smeared by 0.1 eV. The gap on the k-mesh is 3.90 eV. The valence top has most weight on O p, and the conduction bottom on Mo d. No bands along a path were calculated for this cell of 40 atoms.

S57, an ordered state, has 40 atoms in the cell that was calculated.
Its relaxation, from the learned potential's structure, with the volume in Å³/atom, the pressure in GPa, the largest force in eV/Å and the energy in meV/atom above the last step's:
16.628 +0.74 0.234 +0.81
16.297 +1.54 0.231 +1.43
16.579 -0.17 0.118 +0.04
16.565 +0.01 0.030 0.00
Relaxed:
P1; a 6.849, b 6.882, c 14.380, α 83.1, β 84.9, γ 80.9
Sr 0.831 0.734 0.094
Sr 0.455 0.049 0.893
Sr 0.622 0.897 0.508
Sn 0.061 0.354 0.759
Sn 0.195 0.476 0.269
Mo 0.221 0.417 0.521
Mo 0.326 0.597 0.008
Mo 0.949 0.898 0.713
Mo 0.535 0.528 0.760
Mo 0.333 0.950 0.271
Mo 0.933 0.187 0.003
Mo 0.720 0.418 0.349
O 0.309 0.636 0.519
O 0.702 0.573 0.436
O 0.221 0.552 0.128
O 0.421 0.373 0.963
O 0.780 0.174 0.394
O 0.116 0.724 0.956
O 0.071 0.028 0.084
O 0.509 0.752 0.012
O 0.749 0.052 0.981
O 0.123 0.403 0.408
O 0.039 0.650 0.762
O 0.364 0.354 0.751
O 0.828 0.402 0.052
O 0.117 0.060 0.737
O 0.544 0.879 0.199
O 0.218 0.197 0.234
O 0.410 0.962 0.380
O 0.589 0.653 0.652
O 0.927 0.910 0.594
O 0.096 0.243 0.896
O 0.715 0.977 0.763
O 0.895 0.503 0.254
O 0.487 0.446 0.295
O 0.416 0.226 0.540
O 0.161 0.771 0.282
O 0.032 0.403 0.619
O 0.763 0.380 0.798
O 0.442 0.708 0.833
Sr has 6 to 8 O at 2.40–2.83 Å; Sn has 6 O at 2.02–2.07 Å; Mo has 4 O at 1.71–1.85 Å.
By those neighbours, the Sr polyhedra share edges with one another and form isolated groups; no two Sn share an anion; no two Mo share an anion. All the bonds between cations and anions together form a three-dimensional network.

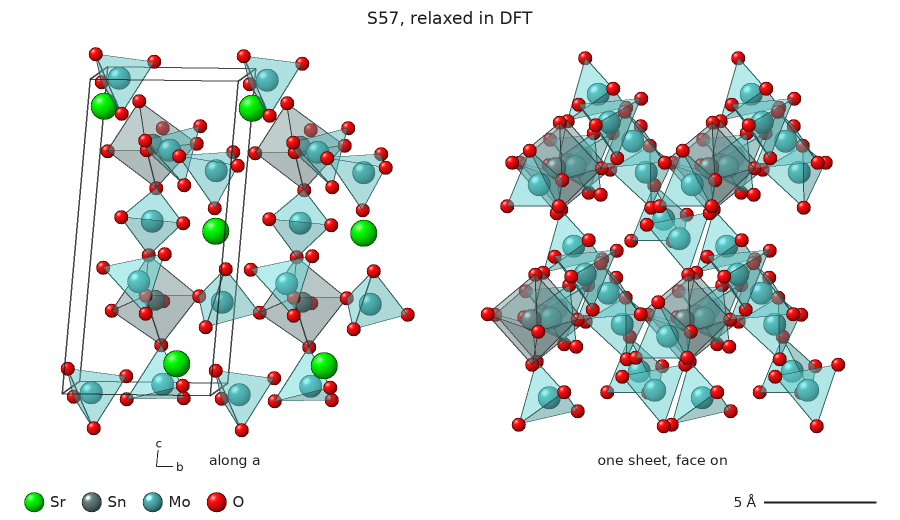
S57, relaxed in DFT, seen along a (left) and as one sheet, face on (right), with its conventional cell outlined. Polyhedra are drawn round Sn and Mo, and the bonds of Sr are left out.

Volume 16.57 Å³/atom. Energy +29.4 meV/atom above DFT's lowest, where the learned potential had +17.9 above its own lowest of these.
On the final k-mesh, 4×4×2, the largest force is 0.029 eV/Å.
The gap is 3.60 eV, and the smallest direct one 3.61 eV.
The valence top lies at k = (0.500, 0.500, 0.500) in the calculated cell's axes, and is 96% O p. Its inverse masses along x, y and z are 0.21, 0.13 and 0.03 per electron mass.
The conduction bottom lies at k = (0.000, 0.000, 0.000) in the calculated cell's axes, and is 56% Mo d, 26% O p and 9% Sn s. Its inverse masses along x, y and z are 0.36, 0.36 and 0.00 per electron mass.
The relaxation and the bands in r²SCAN+rVV10 took 3389 s on 16 CPU cores (AMD EPYC).
In our DFT code, on that code's own k-mesh, r²SCAN without rVV10 gives a gap of 3.62 eV and the hybrid with 22.6% exact exchange 5.54 eV. That share is 1/ε∞, with ε∞ = 4.43 from r²SCAN's linear response for F1-1, since this one's own ε∞ wasn't calculated. Adding the shift gives 5.51 eV.
The density of states per eV and atom, smeared by 0.1 eV, against the energy in eV from the valence top. An orbital's share counts only what lies in the atoms' spheres. Energies with no states are left out. Columns: total, O p, Sr d, Mo d.
-7.4: 0.01 0.01 0.00 0.00
-7.2: 0.16 0.07 0.00 0.02
-7.0: 0.24 0.10 0.00 0.02
-6.8: 0.08 0.04 0.00 0.01
-5.6: 0.03 0.02 0.00 0.01
-5.4: 0.14 0.08 0.00 0.03
-5.2: 0.33 0.17 0.00 0.06
-5.0: 0.44 0.23 0.00 0.08
-4.8: 0.36 0.19 0.00 0.06
-4.6: 0.21 0.11 0.00 0.04
-4.4: 0.34 0.17 0.00 0.08
-4.2: 0.51 0.25 0.00 0.12
-4.0: 0.96 0.47 0.00 0.23
-3.8: 1.19 0.60 0.01 0.29
-3.6: 1.26 0.63 0.01 0.31
-3.4: 1.15 0.57 0.00 0.27
-3.2: 1.04 0.52 0.00 0.24
-3.0: 0.68 0.35 0.00 0.14
-2.8: 0.47 0.26 0.00 0.07
-2.6: 0.38 0.23 0.00 0.03
-2.4: 0.34 0.21 0.00 0.02
-2.2: 0.56 0.35 0.00 0.02
-2.0: 0.75 0.48 0.00 0.03
-1.8: 0.91 0.59 0.01 0.03
-1.6: 0.93 0.62 0.01 0.02
-1.4: 1.05 0.72 0.01 0.02
-1.2: 1.12 0.78 0.01 0.02
-1.0: 1.25 0.90 0.01 0.01
-0.8: 1.23 0.90 0.01 0.01
-0.6: 1.15 0.85 0.00 0.01
-0.4: 0.94 0.70 0.00 0.01
-0.2: 0.53 0.40 0.00 0.00
0.0: 0.23 0.18 0.00 0.00
0.2: 0.01 0.01 0.00 0.00
3.4: 0.01 0.00 0.00 0.00
3.6: 0.11 0.02 0.00 0.05
3.8: 0.21 0.04 0.00 0.10
4.0: 0.40 0.09 0.00 0.20
4.2: 0.43 0.10 0.00 0.23
4.4: 0.70 0.17 0.01 0.38
4.6: 0.90 0.23 0.01 0.49
4.8: 0.77 0.20 0.01 0.41
5.0: 0.27 0.06 0.00 0.13
5.2: 0.16 0.03 0.00 0.07
5.4: 0.09 0.02 0.00 0.04
5.6: 0.17 0.03 0.00 0.07
5.8: 0.37 0.08 0.00 0.16
6.0: 0.55 0.12 0.01 0.24
6.2: 0.61 0.13 0.01 0.25
6.4: 0.70 0.15 0.02 0.27
6.6: 0.85 0.19 0.02 0.32
6.8: 0.67 0.15 0.01 0.24
7.0: 0.61 0.14 0.01 0.21
7.2: 0.48 0.11 0.01 0.16
7.4: 0.24 0.06 0.01 0.06
7.6: 0.14 0.03 0.00 0.02
7.8: 0.19 0.04 0.01 0.02
8.0: 0.15 0.03 0.01 0.01
8.2: 0.26 0.05 0.03 0.02
8.4: 0.27 0.04 0.04 0.01
8.6: 0.29 0.04 0.06 0.01

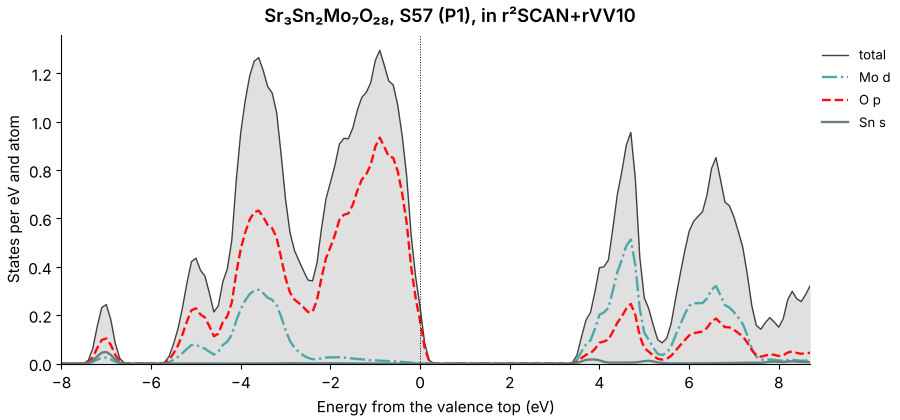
Density of states of S57, smeared by 0.1 eV. The gap on the k-mesh is 3.60 eV. The valence top has most weight on O p, and the conduction bottom on Mo d. No bands along a path were calculated for this cell of 40 atoms.

S62, an ordered state, has 40 atoms in the cell that was calculated.
Its relaxation, from the learned potential's structure, with the volume in Å³/atom, the pressure in GPa, the largest force in eV/Å and the energy in meV/atom above the last step's:
16.299 +0.78 0.210 +1.33
15.974 +1.40 0.197 +1.45
16.117 -0.21 0.152 +0.25
16.131 -0.05 0.096 +0.12
16.105 +0.02 0.047 +0.02
16.064 -0.11 0.086 +0.04
16.100 +0.01 0.034 0.00
Relaxed:
P1; a 6.899, b 6.959, c 13.613, α 87.2, β 82.5, γ 84.0
Sr 0.233 0.148 0.921
Sr 0.944 0.548 0.120
Sr 0.066 0.283 0.482
Sn 0.629 0.939 0.245
Sn 0.525 0.760 0.739
Mo 0.794 0.805 0.478
Mo 0.390 0.655 0.006
Mo 0.130 0.044 0.218
Mo 0.461 0.463 0.267
Mo 0.037 0.608 0.724
Mo 0.757 0.082 0.992
Mo 0.529 0.259 0.661
O 0.656 0.949 0.391
O 0.346 0.292 0.585
O 0.450 0.786 0.888
O 0.596 0.550 0.056
O 0.751 0.213 0.587
O 0.238 0.827 0.078
O 0.942 0.937 0.922
O 0.232 0.485 0.982
O 0.890 0.259 0.030
O 0.624 0.789 0.592
O 0.210 0.186 0.117
O 0.643 0.641 0.251
O 0.582 0.189 0.920
O 0.927 0.894 0.210
O 0.091 0.392 0.791
O 0.806 0.734 0.772
O 0.006 0.554 0.605
O 0.364 0.438 0.389
O 0.335 0.925 0.275
O 0.636 0.937 0.094
O 0.021 0.214 0.302
O 0.475 0.055 0.745
O 0.538 0.467 0.734
O 0.862 0.583 0.426
O 0.234 0.762 0.721
O 0.003 0.920 0.485
O 0.595 0.235 0.231
O 0.261 0.522 0.203
Sr has 7 or 8 O at 2.46–2.96 Å (uncounted ones from 3.01); Sn has 6 O at 2.02–2.07 Å; Mo has 4 O at 1.71–1.85 Å.
By those neighbours, the Sr polyhedra share faces with one another and form isolated groups; no two Sn share an anion; no two Mo share an anion. All the bonds between cations and anions together form a three-dimensional network.

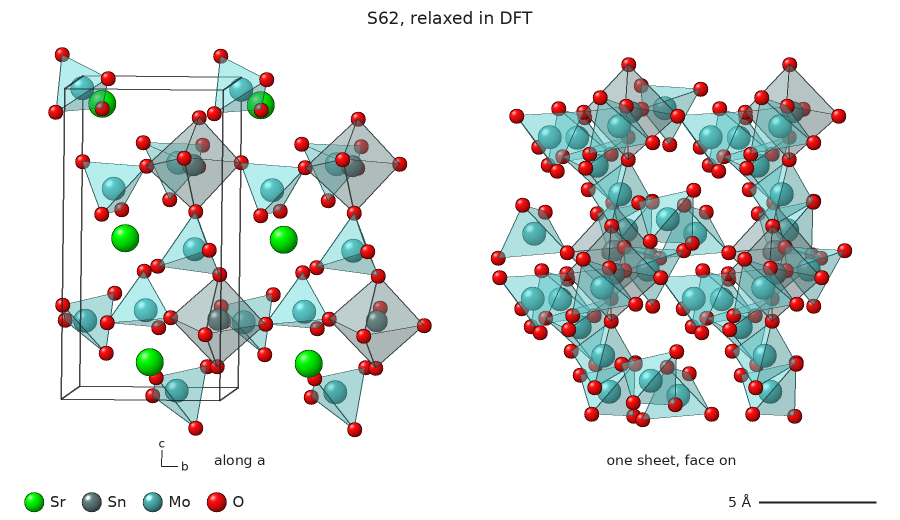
S62, relaxed in DFT, seen along a (left) and as one sheet, face on (right), with its conventional cell outlined. Polyhedra are drawn round Sn and Mo, and the bonds of Sr are left out.

Volume 16.10 Å³/atom. Energy +28.1 meV/atom above DFT's lowest, where the learned potential had +18.2 above its own lowest of these.
On the final k-mesh, 4×4×2, the largest force is 0.033 eV/Å.
The gap is 3.73 eV, and direct.
The valence top lies at k = (0.000, 0.000, 0.500) in the calculated cell's axes, and is 95% O p. Its inverse masses along x, y and z are 0.17, 0.22 and 0.03 per electron mass.
The conduction bottom lies at k = (0.000, 0.000, 0.500) in the calculated cell's axes, and is 58% Mo d, 25% O p and 9% Sn s. Its inverse masses along x, y and z are 0.25, 0.24 and 0.15 per electron mass.
The relaxation and the bands in r²SCAN+rVV10 took 6581 s on 16 CPU cores (Intel(R) Xeon(R) Processor).
In our DFT code, on that code's own k-mesh, r²SCAN without rVV10 gives a gap of 3.75 eV and the hybrid with 22.6% exact exchange 5.67 eV. That share is 1/ε∞, with ε∞ = 4.43 from r²SCAN's linear response for F1-1, since this one's own ε∞ wasn't calculated. Adding the shift gives 5.65 eV.
The density of states per eV and atom, smeared by 0.1 eV, against the energy in eV from the valence top. An orbital's share counts only what lies in the atoms' spheres. Energies with no states are left out. Columns: total, O p, Sr d, Mo d, Sn s.
-7.2: 0.05 0.02 0.00 0.01 0.01
-7.0: 0.32 0.14 0.00 0.03 0.06
-6.8: 0.12 0.05 0.00 0.01 0.02
-5.4: 0.08 0.04 0.00 0.02 0.00
-5.2: 0.30 0.16 0.00 0.06 0.00
-5.0: 0.48 0.25 0.00 0.09 0.00
-4.8: 0.42 0.22 0.00 0.07 0.00
-4.6: 0.27 0.14 0.00 0.05 0.00
-4.4: 0.36 0.18 0.00 0.08 0.00
-4.2: 0.60 0.30 0.00 0.14 0.00
-4.0: 0.83 0.41 0.00 0.20 0.00
-3.8: 1.08 0.54 0.00 0.25 0.00
-3.6: 1.19 0.60 0.00 0.28 0.00
-3.4: 1.21 0.61 0.00 0.29 0.00
-3.2: 1.08 0.54 0.00 0.25 0.00
-3.0: 0.71 0.37 0.00 0.14 0.00
-2.8: 0.43 0.24 0.00 0.06 0.00
-2.6: 0.39 0.23 0.00 0.04 0.00
-2.4: 0.33 0.21 0.00 0.02 0.00
-2.2: 0.45 0.29 0.00 0.02 0.00
-2.0: 0.70 0.45 0.00 0.02 0.00
-1.8: 0.91 0.59 0.01 0.03 0.00
-1.6: 1.00 0.67 0.01 0.03 0.00
-1.4: 1.00 0.68 0.00 0.02 0.00
-1.2: 1.09 0.76 0.01 0.02 0.00
-1.0: 1.14 0.81 0.00 0.02 0.00
-0.8: 1.21 0.88 0.00 0.01 0.00
-0.6: 1.31 0.97 0.00 0.01 0.00
-0.4: 1.04 0.78 0.00 0.01 0.00
-0.2: 0.60 0.45 0.00 0.01 0.00
0.0: 0.27 0.21 0.00 0.00 0.00
0.2: 0.01 0.01 0.00 0.00 0.00
3.6: 0.02 0.00 0.00 0.01 0.00
3.8: 0.24 0.05 0.00 0.11 0.02
4.0: 0.35 0.07 0.00 0.17 0.02
4.2: 0.48 0.11 0.00 0.26 0.00
4.4: 0.85 0.21 0.01 0.46 0.00
4.6: 1.05 0.27 0.01 0.57 0.00
4.8: 0.39 0.10 0.00 0.20 0.01
5.0: 0.37 0.09 0.00 0.18 0.01
5.2: 0.19 0.04 0.00 0.08 0.01
5.4: 0.07 0.01 0.00 0.03 0.00
5.6: 0.11 0.02 0.00 0.05 0.00
5.8: 0.33 0.07 0.00 0.15 0.00
6.0: 0.48 0.10 0.01 0.21 0.00
6.2: 0.62 0.13 0.01 0.26 0.00
6.4: 0.73 0.16 0.01 0.30 0.00
6.6: 0.87 0.19 0.02 0.34 0.00
6.8: 0.71 0.16 0.02 0.26 0.00
7.0: 0.52 0.12 0.01 0.18 0.00
7.2: 0.43 0.10 0.01 0.14 0.00
7.4: 0.22 0.04 0.01 0.05 0.00
7.6: 0.25 0.05 0.02 0.05 0.00
7.8: 0.22 0.05 0.02 0.04 0.01
8.0: 0.20 0.05 0.02 0.03 0.01
8.2: 0.21 0.04 0.02 0.02 0.01
8.4: 0.30 0.05 0.05 0.02 0.01
8.6: 0.39 0.05 0.10 0.02 0.01

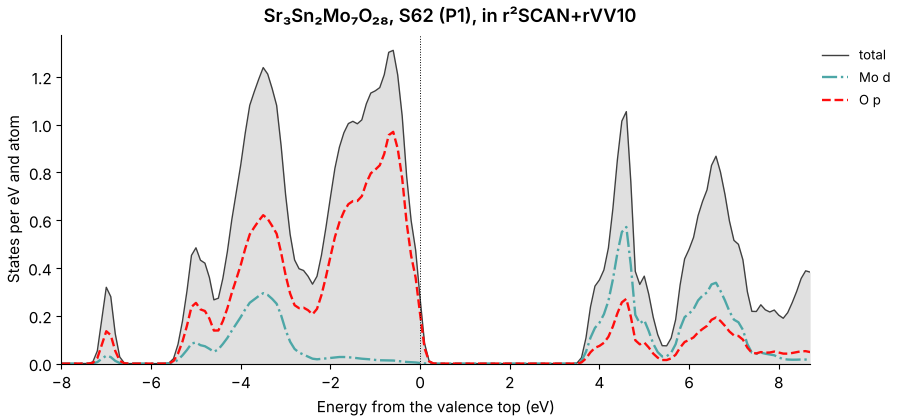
Density of states of S62, smeared by 0.1 eV. The gap on the k-mesh is 3.73 eV. The valence top has most weight on O p, and the conduction bottom on Mo d. No bands along a path were calculated for this cell of 40 atoms.

S71, an ordered state, has 40 atoms in the cell that was calculated.
Its relaxation, from the learned potential's structure, with the volume in Å³/atom, the pressure in GPa, the largest force in eV/Å and the energy in meV/atom above the last step's:
16.372 +0.79 0.215 +0.84
16.046 +1.35 0.189 +1.07
16.251 -0.29 0.157 +0.16
16.282 0.00 0.044 +0.07
16.271 +0.04 0.026 0.00
Relaxed:
P1; a 6.869, b 6.871, c 14.045, α 84.1, β 84.3, γ 82.2
Sr 0.818 0.747 0.096
Sr 0.442 0.046 0.892
Sr 0.609 0.882 0.514
Sn 0.055 0.362 0.763
Sn 0.203 0.471 0.266
Mo 0.231 0.438 0.526
Mo 0.339 0.573 0.008
Mo 0.940 0.901 0.711
Mo 0.537 0.522 0.770
Mo 0.340 0.944 0.265
Mo 0.907 0.205 0.003
Mo 0.722 0.406 0.346
O 0.332 0.642 0.549
O 0.707 0.545 0.441
O 0.276 0.445 0.123
O 0.446 0.388 0.932
O 0.770 0.160 0.386
O 0.113 0.697 0.975
O 0.033 0.061 0.092
O 0.492 0.753 0.021
O 0.746 0.047 0.973
O 0.133 0.485 0.409
O 0.023 0.659 0.766
O 0.358 0.362 0.745
O 0.783 0.417 0.050
O 0.105 0.066 0.741
O 0.544 0.961 0.183
O 0.197 0.178 0.281
O 0.431 0.862 0.373
O 0.626 0.633 0.663
O 0.932 0.904 0.588
O 0.095 0.259 0.903
O 0.704 0.986 0.756
O 0.905 0.499 0.252
O 0.495 0.451 0.288
O 0.409 0.232 0.525
O 0.185 0.767 0.235
O 0.033 0.399 0.618
O 0.763 0.376 0.809
O 0.431 0.723 0.832
Sr has 7 O at 2.45–2.88 Å; Sn has 6 O at 2.01–2.07 Å; Mo has 4 O at 1.72–1.86 Å.
By those neighbours, the Sr polyhedra share edges with one another and form isolated groups; no two Sn share an anion; no two Mo share an anion. All the bonds between cations and anions together form a three-dimensional network.

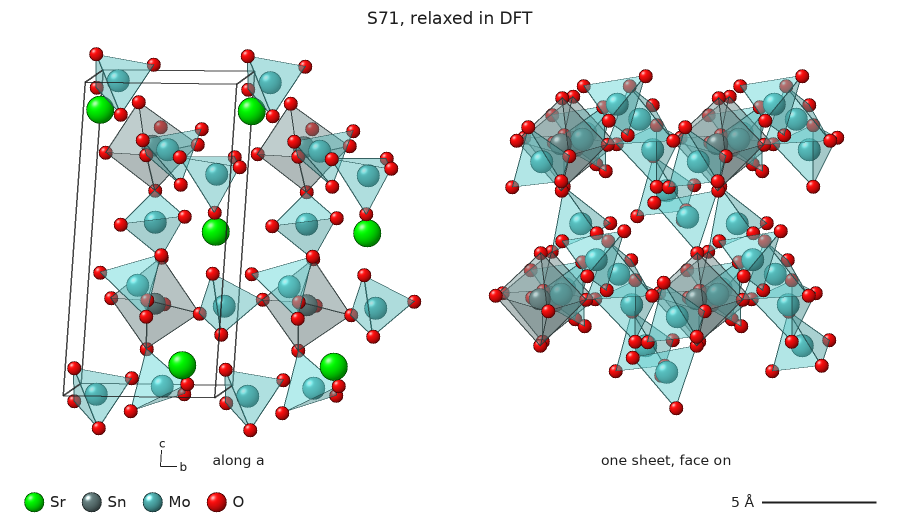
S71, relaxed in DFT, seen along a (left) and as one sheet, face on (right), with its conventional cell outlined. Polyhedra are drawn round Sn and Mo, and the bonds of Sr are left out.

Volume 16.27 Å³/atom. Energy +29.0 meV/atom above DFT's lowest, where the learned potential had +19.0 above its own lowest of these.
On the final k-mesh, 4×4×2, the largest force is 0.026 eV/Å.
The gap is 3.78 eV, and the smallest direct one 3.82 eV.
The valence top lies at k = (0.500, 0.000, 0.000) in the calculated cell's axes, and is 96% O p. Its inverse masses along x, y and z are 0.12, 0.08 and 0.04 per electron mass.
The conduction bottom lies at k = (0.000, 0.000, 0.500) in the calculated cell's axes, and is 57% Mo d, 25% O p, 10% Sn s and 3% O s. Its inverse masses along x, y and z are 0.44, 0.40 and 0.06 per electron mass.
The relaxation and the bands in r²SCAN+rVV10 took 1664 s on 16 CPU cores (AMD EPYC).
In our DFT code, on that code's own k-mesh, r²SCAN without rVV10 gives a gap of 3.81 eV and the hybrid with 22.6% exact exchange 5.72 eV. That share is 1/ε∞, with ε∞ = 4.43 from r²SCAN's linear response for F1-1, since this one's own ε∞ wasn't calculated. Adding the shift gives 5.69 eV.
The density of states per eV and atom, smeared by 0.1 eV, against the energy in eV from the valence top. An orbital's share counts only what lies in the atoms' spheres. Energies with no states are left out. Columns: total, O p, Sr d, Mo d, Sn s.
-7.2: 0.01 0.00 0.00 0.00 0.00
-7.0: 0.16 0.07 0.00 0.02 0.03
-6.8: 0.28 0.12 0.00 0.03 0.06
-6.6: 0.05 0.02 0.00 0.00 0.01
-5.4: 0.01 0.00 0.00 0.00 0.00
-5.2: 0.15 0.08 0.00 0.03 0.00
-5.0: 0.47 0.24 0.00 0.09 0.00
-4.8: 0.46 0.24 0.00 0.08 0.00
-4.6: 0.33 0.17 0.00 0.06 0.00
-4.4: 0.17 0.09 0.00 0.03 0.00
-4.2: 0.39 0.20 0.00 0.09 0.00
-4.0: 0.71 0.35 0.00 0.16 0.00
-3.8: 1.01 0.50 0.01 0.24 0.00
-3.6: 1.32 0.66 0.01 0.32 0.00
-3.4: 1.31 0.66 0.01 0.31 0.00
-3.2: 1.07 0.54 0.00 0.26 0.00
-3.0: 0.82 0.42 0.00 0.18 0.00
-2.8: 0.56 0.30 0.00 0.10 0.00
-2.6: 0.41 0.24 0.00 0.05 0.00
-2.4: 0.37 0.23 0.00 0.03 0.00
-2.2: 0.37 0.23 0.00 0.02 0.00
-2.0: 0.56 0.35 0.00 0.02 0.00
-1.8: 0.80 0.52 0.00 0.03 0.00
-1.6: 1.00 0.65 0.01 0.03 0.00
-1.4: 1.01 0.68 0.01 0.03 0.00
-1.2: 1.07 0.73 0.01 0.02 0.00
-1.0: 1.09 0.76 0.01 0.02 0.00
-0.8: 1.22 0.88 0.01 0.01 0.00
-0.6: 1.35 1.00 0.00 0.01 0.00
-0.4: 1.15 0.86 0.00 0.01 0.00
-0.2: 0.90 0.68 0.00 0.01 0.00
0.0: 0.37 0.28 0.00 0.00 0.00
0.2: 0.02 0.01 0.00 0.00 0.00
3.6: 0.01 0.00 0.00 0.00 0.00
3.8: 0.10 0.02 0.00 0.05 0.01
4.0: 0.32 0.07 0.00 0.15 0.02
4.2: 0.36 0.08 0.00 0.19 0.01
4.4: 0.61 0.14 0.01 0.33 0.00
4.6: 1.06 0.26 0.01 0.58 0.00
4.8: 0.85 0.22 0.01 0.46 0.00
5.0: 0.31 0.08 0.00 0.16 0.01
5.2: 0.23 0.05 0.00 0.10 0.01
5.4: 0.14 0.03 0.00 0.05 0.01
5.6: 0.07 0.01 0.00 0.03 0.00
5.8: 0.20 0.04 0.00 0.09 0.00
6.0: 0.46 0.09 0.01 0.20 0.00
6.2: 0.62 0.13 0.01 0.27 0.00
6.4: 0.69 0.15 0.01 0.28 0.00
6.6: 0.76 0.16 0.02 0.30 0.00
6.8: 0.77 0.17 0.02 0.29 0.00
7.0: 0.70 0.16 0.02 0.26 0.00
7.2: 0.37 0.09 0.01 0.12 0.00
7.4: 0.30 0.07 0.01 0.08 0.00
7.6: 0.21 0.04 0.01 0.04 0.00
7.8: 0.20 0.04 0.01 0.04 0.00
8.0: 0.24 0.05 0.02 0.03 0.01
8.2: 0.23 0.04 0.02 0.02 0.01
8.4: 0.29 0.05 0.04 0.02 0.01
8.6: 0.33 0.05 0.06 0.02 0.01

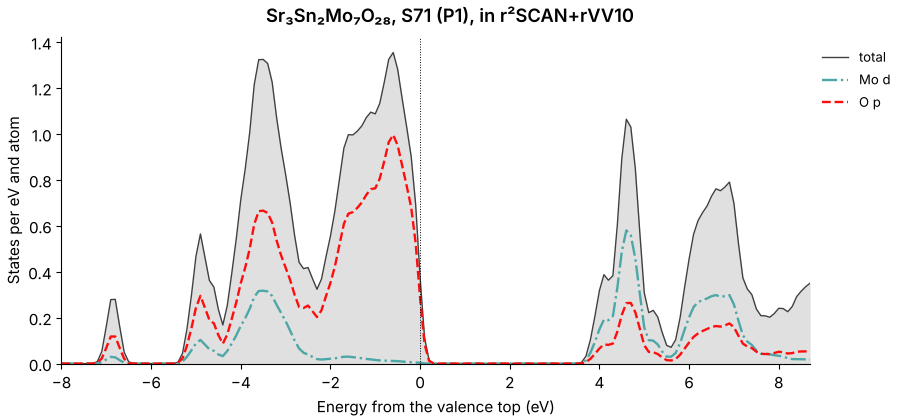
Density of states of S71, smeared by 0.1 eV. The gap on the k-mesh is 3.78 eV. The valence top has most weight on O p, and the conduction bottom on Mo d. No bands along a path were calculated for this cell of 40 atoms.
